# The electronic structure of YScAl16Hg2O28, state by state

The nominal charges in YScAl16Hg2O28 are Y +3, Sc +3, Al +3, Hg +1 and O -2. A search with a learned interatomic potential found its low states, of which a few were chosen to stand for the rest. The states were relaxed in DFT (VASP 6.6.1, r²SCAN+rVV10, PAW, a cutoff of 600 eV, no spin-orbit coupling and no U), keeping their symmetry. They were picked by the potential's energies, as the lowest states of the close polymorphs and of some unlike ones, with samples of the orderings, so some low states are left out. The relaxations used a coarser k-mesh than the final energies and bands. A structure is given by its space group, its conventional cell in Å and degrees, and one atom of each site, with its Wyckoff position and fractional coordinates. Wave vectors and meshes refer to the primitive cell that was calculated, which isn't always the one printed. An atom's neighbours are those within 1.2 times the distance of its nearest, with each distance scaled by the two atoms' covalent radii, and any within the sum of those radii.

F1-1, one ordering of polymorph F1, has 48 atoms in the cell that was calculated.
Its relaxation, from the learned potential's structure, with the volume in Å³/atom, the pressure in GPa, the largest force in eV/Å and the energy in meV/atom above the last step's:
10.662 +0.88 0.257 +0.42
10.687 -0.02 0.054 +0.02
10.686 -0.03 0.076 +0.02
10.688 +0.09 0.028 0.00
Relaxed:
P1; a 7.263, b 7.423, c 9.759, α 79.6, β 89.0, γ 82.4
Y 0.870 0.151 0.502
Sc 0.927 0.662 0.535
Al 0.813 0.946 0.229
Al 0.460 0.117 0.020
Al 0.949 0.656 0.826
Al 0.331 0.542 0.776
Al 0.589 0.737 0.049
Al 0.188 0.855 0.050
Al 0.698 0.409 0.786
Al 0.087 0.283 0.809
Al 0.320 0.476 0.051
Al 0.950 0.559 0.227
Al 0.459 0.206 0.619
Al 0.821 0.035 0.819
Al 0.121 0.180 0.219
Al 0.734 0.338 0.061
Al 0.204 0.929 0.771
Al 0.575 0.801 0.774
Hg 0.332 0.855 0.405
Hg 0.481 0.531 0.386
O 0.503 0.297 0.120
O 0.824 0.893 0.411
O 0.766 0.802 0.905
O 0.985 0.889 0.697
O 0.618 0.924 0.137
O 0.105 0.526 0.705
O 0.162 0.682 0.918
O 0.258 0.042 0.124
O 0.372 0.670 0.123
O 0.533 0.563 0.898
O 0.563 0.246 0.452
O 0.416 0.922 0.914
O 0.748 0.641 0.695
O 0.897 0.422 0.912
O 0.999 0.790 0.174
O 0.917 0.484 0.407
O 0.284 0.329 0.913
O 0.494 0.406 0.684
O 0.134 0.415 0.169
O 0.873 0.259 0.705
O 0.673 0.190 0.920
O 0.745 0.543 0.140
O 0.144 0.104 0.397
O 0.053 0.036 0.904
O 0.240 0.158 0.685
O 0.880 0.170 0.185
O 0.364 0.778 0.691
O 0.633 0.024 0.689
Y has 7 O at 2.23–2.63 Å; Sc has 4 O at 1.98–2.14 Å; Al has 4 to 6 O at 1.72–2.15 Å (uncounted ones from 2.16); Hg has 1 O at 2.10–2.14 Å.
By those neighbours, no two Y share an anion; no two Sc share an anion; the Al polyhedra share corners and edges with one another and form sheets; no two Hg share an anion. All the bonds between cations and anions together form a three-dimensional network.

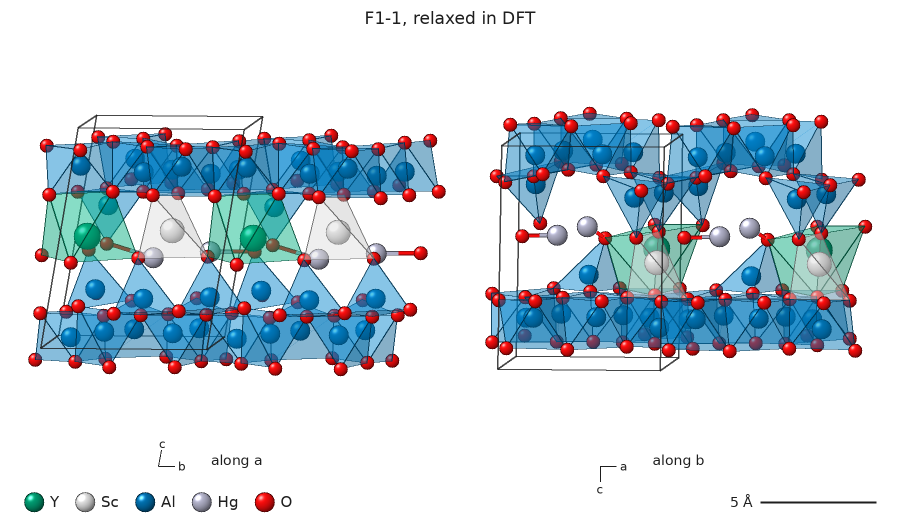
F1-1, relaxed in DFT, seen along a (left) and along b (right), with its conventional cell outlined. Polyhedra are drawn round Y, Sc and Al.

Volume 10.69 Å³/atom. Energy +0.6 meV/atom above DFT's lowest, where the learned potential had 0.0 above its own lowest of these.
On the final k-mesh, 3×3×3, the largest force is 0.009 eV/Å.
The gap is 3.51 eV, and the smallest direct one 3.53 eV.
The valence top lies at k = (0.333, -0.333, 0.333) in the calculated cell's axes, and is, by the weights at the k-mesh's own edge, 63% O p, 18% Hg s, 10% Hg p and 6% Hg d. Its inverse masses along x, y and z are 0.04, 0.16 and 0.27 per electron mass.
The conduction bottom lies at k = (0.333, 0.000, 0.000) in the calculated cell's axes, and is, by the weights at the k-mesh's own edge, 33% Sc d, 20% O p, 19% Hg p, 10% Hg s and 7% Hg d. Its inverse masses along x, y and z are 1.15, 0.35 and 0.15 per electron mass.
The relaxation and the bands in r²SCAN+rVV10 took 2763 s on 16 CPU cores (AMD EPYC).
In our DFT code, on that code's own k-mesh, r²SCAN without rVV10 gives a gap of 3.54 eV and the hybrid with 28.8% exact exchange 5.52 eV. That share is 1/ε∞, with ε∞ = 3.47 from r²SCAN's linear response for F2-1, since this one's own ε∞ wasn't calculated. Adding the shift gives 5.50 eV.
The density of states per eV and atom, smeared by 0.1 eV, against the energy in eV from the valence top. An orbital's share counts only what lies in the atoms' spheres. Energies with no states are left out. Columns: total, O p, Al s, Sc d, Y d, Hg d.
-7.2: 0.10 0.04 0.01 0.00 0.00 0.00
-7.0: 0.35 0.14 0.03 0.00 0.00 0.06
-6.8: 0.38 0.16 0.03 0.00 0.00 0.06
-6.6: 0.41 0.20 0.04 0.00 0.00 0.02
-6.4: 0.44 0.22 0.05 0.00 0.00 0.01
-6.2: 0.48 0.23 0.04 0.00 0.00 0.03
-6.0: 0.60 0.22 0.03 0.00 0.00 0.15
-5.8: 0.63 0.25 0.03 0.00 0.00 0.14
-5.6: 0.48 0.23 0.02 0.00 0.00 0.04
-5.4: 0.49 0.20 0.02 0.00 0.00 0.11
-5.2: 0.63 0.20 0.01 0.00 0.00 0.23
-5.0: 0.69 0.20 0.01 0.00 0.00 0.30
-4.8: 0.62 0.19 0.01 0.00 0.00 0.26
-4.6: 0.49 0.21 0.01 0.00 0.00 0.12
-4.4: 0.53 0.28 0.01 0.00 0.00 0.05
-4.2: 0.52 0.28 0.01 0.00 0.00 0.03
-4.0: 0.58 0.33 0.01 0.00 0.00 0.03
-3.8: 0.58 0.34 0.01 0.00 0.00 0.02
-3.6: 0.62 0.38 0.01 0.00 0.00 0.01
-3.4: 0.57 0.36 0.01 0.00 0.00 0.01
-3.2: 0.61 0.39 0.01 0.00 0.00 0.01
-3.0: 0.64 0.41 0.00 0.00 0.00 0.01
-2.8: 0.73 0.48 0.00 0.00 0.01 0.01
-2.6: 0.80 0.53 0.00 0.00 0.01 0.01
-2.4: 0.91 0.62 0.00 0.00 0.01 0.01
-2.2: 0.89 0.62 0.00 0.00 0.01 0.01
-2.0: 0.90 0.64 0.00 0.00 0.01 0.01
-1.8: 0.82 0.59 0.00 0.00 0.00 0.01
-1.6: 0.77 0.56 0.00 0.00 0.00 0.01
-1.4: 0.64 0.46 0.00 0.00 0.00 0.01
-1.2: 0.59 0.43 0.00 0.00 0.00 0.01
-1.0: 0.47 0.34 0.00 0.00 0.00 0.01
-0.8: 0.45 0.33 0.00 0.00 0.00 0.01
-0.6: 0.17 0.13 0.00 0.00 0.00 0.00
-0.4: 0.01 0.01 0.00 0.00 0.00 0.00
-0.2: 0.06 0.03 0.00 0.00 0.00 0.00
0.0: 0.14 0.07 0.00 0.00 0.00 0.01
0.2: 0.01 0.01 0.00 0.00 0.00 0.00
3.4: 0.04 0.00 0.00 0.01 0.00 0.00
3.6: 0.14 0.02 0.00 0.02 0.00 0.01
3.8: 0.08 0.01 0.00 0.01 0.00 0.00
4.0: 0.08 0.01 0.00 0.01 0.00 0.00
4.2: 0.08 0.01 0.00 0.01 0.00 0.00
4.4: 0.01 0.00 0.00 0.00 0.00 0.00
4.6: 0.03 0.00 0.00 0.02 0.00 0.00
4.8: 0.21 0.02 0.00 0.12 0.00 0.00
5.0: 0.18 0.01 0.00 0.10 0.00 0.00
5.2: 0.19 0.01 0.00 0.12 0.00 0.00
5.4: 0.03 0.00 0.00 0.01 0.00 0.00
5.6: 0.05 0.00 0.00 0.01 0.00 0.00
5.8: 0.17 0.01 0.00 0.05 0.02 0.00
6.0: 0.18 0.02 0.00 0.03 0.04 0.00
6.2: 0.19 0.02 0.00 0.03 0.04 0.00
6.4: 0.24 0.02 0.00 0.02 0.08 0.00
6.6: 0.22 0.02 0.00 0.02 0.07 0.00
6.8: 0.15 0.01 0.00 0.02 0.05 0.00
7.0: 0.19 0.02 0.00 0.03 0.06 0.00
7.2: 0.17 0.02 0.01 0.01 0.04 0.00
7.4: 0.16 0.02 0.01 0.01 0.03 0.00
7.6: 0.21 0.03 0.01 0.01 0.04 0.00
7.8: 0.17 0.02 0.01 0.01 0.03 0.00
8.0: 0.15 0.02 0.01 0.01 0.03 0.00
8.2: 0.17 0.02 0.01 0.00 0.02 0.00
8.4: 0.19 0.03 0.01 0.00 0.02 0.00
8.6: 0.21 0.03 0.02 0.00 0.02 0.00
8.8: 0.21 0.03 0.01 0.00 0.03 0.00
9.0: 0.31 0.04 0.02 0.00 0.03 0.00
9.2: 0.35 0.05 0.03 0.00 0.02 0.00
9.4: 0.36 0.05 0.03 0.00 0.01 0.00
9.6: 0.36 0.05 0.03 0.00 0.01 0.00
9.8: 0.33 0.04 0.03 0.00 0.01 0.00
10.0: 0.35 0.04 0.03 0.00 0.01 0.00
10.2: 0.30 0.04 0.03 0.00 0.01 0.00
10.4: 0.34 0.04 0.03 0.00 0.01 0.00
10.6: 0.34 0.05 0.04 0.00 0.00 0.00
10.8: 0.35 0.05 0.04 0.00 0.00 0.00
11.0: 0.39 0.05 0.05 0.00 0.00 0.00
11.2: 0.38 0.05 0.05 0.00 0.00 0.00
11.4: 0.46 0.07 0.06 0.00 0.01 0.00
11.6: 0.42 0.06 0.05 0.00 0.00 0.00
11.8: 0.39 0.06 0.05 0.00 0.00 0.00
12.0: 0.41 0.06 0.04 0.00 0.00 0.00
12.2: 0.37 0.06 0.03 0.00 0.00 0.00

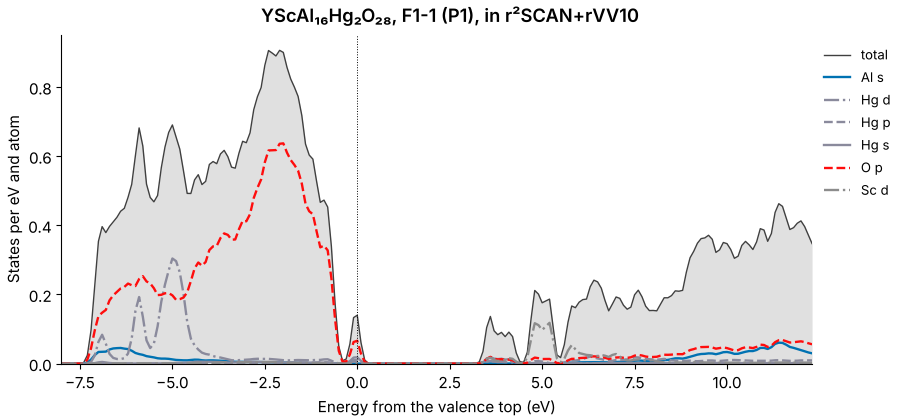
Density of states of F1-1, smeared by 0.1 eV. The gap on the k-mesh is 3.51 eV. The valence top has most weight on O p, and the conduction bottom on Sc d. No bands along a path were calculated for this cell of 48 atoms.

F1-SQS, a special quasirandom structure of polymorph F1, has 48 atoms in the cell that was calculated.
Relaxed:
P1; a 7.254, b 7.626, c 9.692, α 79.8, β 86.6, γ 80.9
Y 0.746 0.346 0.069
Sc 0.292 0.490 0.049
Al 0.801 0.939 0.253
Al 0.446 0.130 0.014
Al 0.950 0.659 0.808
Al 0.331 0.546 0.760
Al 0.577 0.768 0.061
Al 0.176 0.883 0.053
Al 0.705 0.404 0.768
Al 0.094 0.283 0.780
Al 0.871 0.076 0.530
Al 0.936 0.579 0.241
Al 0.487 0.195 0.615
Al 0.820 0.030 0.817
Al 0.920 0.663 0.539
Al 0.105 0.173 0.250
Al 0.203 0.927 0.762
Al 0.578 0.791 0.776
Hg 0.315 0.829 0.416
Hg 0.535 0.522 0.401
O 0.471 0.291 0.128
O 0.836 0.881 0.439
O 0.766 0.795 0.905
O 0.985 0.897 0.685
O 0.612 0.948 0.145
O 0.109 0.546 0.667
O 0.158 0.690 0.890
O 0.241 0.061 0.128
O 0.355 0.697 0.124
O 0.534 0.556 0.884
O 0.640 0.224 0.462
O 0.417 0.926 0.919
O 0.756 0.642 0.682
O 0.911 0.424 0.876
O 0.991 0.797 0.175
O 0.908 0.527 0.419
O 0.279 0.330 0.889
O 0.502 0.405 0.667
O 0.081 0.406 0.178
O 0.881 0.239 0.685
O 0.662 0.190 0.904
O 0.721 0.586 0.164
O 0.105 0.090 0.430
O 0.051 0.035 0.898
O 0.262 0.147 0.676
O 0.880 0.141 0.217
O 0.376 0.778 0.683
O 0.643 0.007 0.689
Y has 5 O at 2.08–2.32 Å; Sc has 6 O at 1.92–2.36 Å; Al has 4 to 6 O at 1.70–2.25 Å (uncounted ones from 2.14); Hg has 2 or 3 O at 2.26–2.60 Å.
By those neighbours, no two Y share an anion; no two Sc share an anion; the Al polyhedra share corners, edges and faces with one another and form a three-dimensional network; no two Hg share an anion. All the bonds between cations and anions together form a three-dimensional network.
Volume 10.85 Å³/atom. Energy +84.4 meV/atom above DFT's lowest, where the learned potential had +85.7 above its own lowest of these.
On the final k-mesh, 3×3×3, the largest force is 0.043 eV/Å.
The gap is 2.86 eV, and the smallest direct one 2.91 eV.
The valence top lies at k = (0.333, -0.333, 0.333) in the calculated cell's axes, and is, by the weights at the k-mesh's own edge, 64% O p, 22% Hg s, 6% Hg p and 5% Hg d. Its inverse masses along x, y and z are 0.16, 0.13 and 0.47 per electron mass.
The conduction bottom lies at k = (0.000, 0.333, 0.000) in the calculated cell's axes, and is, by the weights at the k-mesh's own edge, 45% Hg s, 31% O p, 9% Hg d and 7% O s. Its inverse masses along x, y and z are 0.45, 0.92 and 0.08 per electron mass.
The relaxation and the bands in r²SCAN+rVV10 took 1948 s on 16 CPU cores (Intel(R) Xeon(R) Processor).
In our DFT code, on that code's own k-mesh, r²SCAN without rVV10 gives a gap of 2.87 eV and the hybrid with 28.8% exact exchange 4.87 eV. That share is 1/ε∞, with ε∞ = 3.47 from r²SCAN's linear response for F2-1, since this one's own ε∞ wasn't calculated. Adding the shift gives 4.86 eV.

F2-1, one ordering of polymorph F2, has 48 atoms in the cell that was calculated.
Its relaxation, from the learned potential's structure, with the volume in Å³/atom, the pressure in GPa, the largest force in eV/Å and the energy in meV/atom above the last step's:
10.404 +0.90 0.247 +0.53
10.427 +0.03 0.054 +0.02
10.428 -0.02 0.019 0.00
Relaxed:
P1; a 7.205, b 7.412, c 9.606, α 96.9, β 96.7, γ 97.3
Y 0.090 0.189 0.506
Sc 0.111 0.690 0.456
Al 0.144 0.962 0.772
Al 0.535 0.123 0.981
Al 0.075 0.645 0.165
Al 0.700 0.524 0.233
Al 0.400 0.745 0.954
Al 0.801 0.860 0.946
Al 0.337 0.398 0.224
Al 0.941 0.272 0.186
Al 0.670 0.484 0.948
Al 0.012 0.573 0.765
Al 0.595 0.190 0.423
Al 0.214 0.027 0.194
Al 0.827 0.196 0.764
Al 0.249 0.343 0.939
Al 0.824 0.922 0.226
Al 0.461 0.786 0.237
Hg 0.566 0.868 0.601
Hg 0.474 0.524 0.611
O 0.471 0.308 0.879
O 0.126 0.922 0.589
O 0.253 0.801 0.099
O 0.057 0.870 0.297
O 0.355 0.938 0.867
O 0.941 0.512 0.290
O 0.851 0.675 0.068
O 0.716 0.050 0.865
O 0.598 0.679 0.872
O 0.483 0.557 0.111
O 0.414 0.244 0.547
O 0.604 0.920 0.085
O 0.293 0.626 0.312
O 0.114 0.415 0.086
O 0.965 0.800 0.816
O 0.049 0.501 0.589
O 0.725 0.323 0.085
O 0.561 0.387 0.333
O 0.827 0.428 0.816
O 0.168 0.244 0.297
O 0.340 0.188 0.086
O 0.226 0.555 0.866
O 0.761 0.138 0.580
O 0.962 0.033 0.093
O 0.818 0.147 0.323
O 0.079 0.186 0.801
O 0.693 0.759 0.315
O 0.430 0.005 0.322
Y has 6 O at 2.21–2.55 Å; Sc has 5 O at 1.99–2.17 Å; Al has 4 to 6 O at 1.72–2.12 Å (uncounted ones from 2.14); Hg has 1 or 2 O at 2.07–2.76 Å (uncounted ones from 2.63).
By those neighbours, no two Y share an anion; no two Sc share an anion; the Al polyhedra share corners and edges with one another and form a three-dimensional network; no two Hg share an anion. All the bonds between cations and anions together form a three-dimensional network.

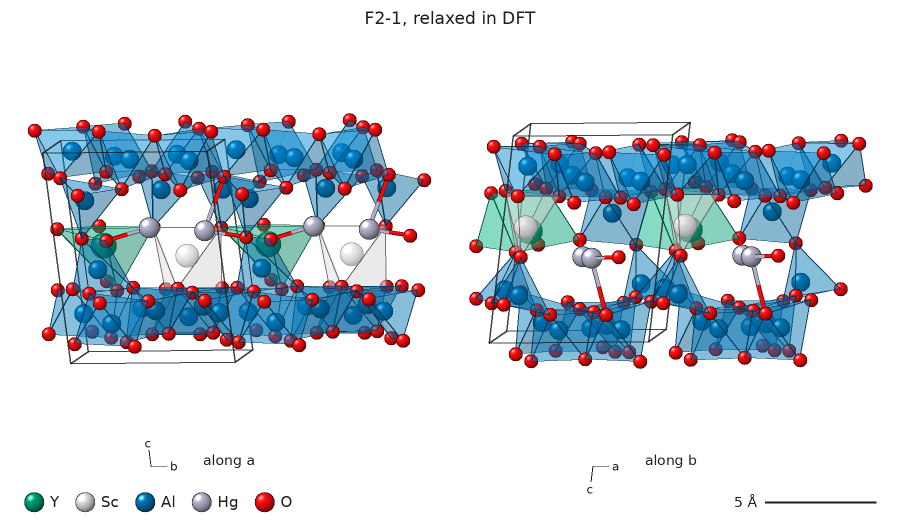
F2-1, relaxed in DFT, seen along a (left) and along b (right), with its conventional cell outlined. Polyhedra are drawn round Y, Sc and Al.

Volume 10.43 Å³/atom. Energy 0.0 meV/atom above DFT's lowest, where the learned potential had +1.9 above its own lowest of these.
On the final k-mesh, 4×3×3, the largest force is 0.021 eV/Å.
The gap is 3.09 eV, and direct.
The valence top lies at k = (0.000, -0.333, 0.333) in the calculated cell's axes, and is, by the weights at the k-mesh's own edge, 74% O p, 12% Hg s, 7% Hg d and 4% Hg p. Its inverse masses along x, y and z are 0.10, 0.20 and 0.25 per electron mass.
The conduction bottom lies at k = (0.000, -0.333, 0.333) in the calculated cell's axes, and is, by the weights at the k-mesh's own edge, 39% Hg s, 31% O p, 11% Hg d, 6% Hg p and 6% O s. Its inverse masses along x, y and z are 0.57, 1.50 and 0.06 per electron mass.
The relaxation and the bands in r²SCAN+rVV10 took 2440 s on 16 CPU cores (AMD EPYC).
In our DFT code, on that code's own k-mesh, r²SCAN without rVV10 gives a gap of 3.11 eV and the hybrid with 28.8% exact exchange 5.22 eV. That share is 1/ε∞, with ε∞ = 3.47 from r²SCAN's linear response for this state. Adding the shift gives 5.20 eV.
The bands nearest the valence top, in eV from it:
Γ: -1.14 -1.08 -0.99 -0.94 -0.86 -0.68 -0.40 -0.18 3.71 4.19 4.77 4.83 5.12 5.48 5.93 6.04
X: -1.17 -1.12 -0.98 -0.93 -0.87 -0.75 -0.32 -0.08 3.70 4.18 4.78 4.84 5.12 5.61 5.85 6.01
Y: -1.19 -1.11 -1.06 -0.97 -0.92 -0.76 -0.41 -0.02 2.92 4.27 4.73 4.79 5.26 5.72 6.03 6.31
Z: -1.27 -1.20 -1.09 -0.93 -0.92 -0.64 -0.37 -0.14 3.49 3.74 4.73 4.85 5.23 5.53 5.96 6.04
R_2: -1.22 -1.17 -1.06 -0.98 -0.93 -0.69 -0.51 0.01 3.18 3.76 4.70 4.83 5.31 5.65 5.92 6.07
T_2: -1.23 -1.12 -1.02 -0.97 -0.92 -0.78 -0.47 -0.05 3.19 3.74 4.71 4.83 5.31 5.64 5.92 6.05
U_2: -1.28 -1.17 -1.13 -0.98 -0.93 -0.79 -0.39 -0.04 3.52 3.73 4.73 4.84 5.23 5.56 5.98 6.05
V_2: -1.19 -1.10 -1.05 -0.94 -0.85 -0.71 -0.46 0.04 2.93 4.26 4.73 4.80 5.28 5.69 6.03 6.29
0.2 of the way from Γ to X: -1.15 -1.08 -0.98 -0.94 -0.87 -0.69 -0.39 -0.17 3.71 4.19 4.77 4.83 5.12 5.49 5.93 6.04
0.4 of the way from Γ to X: -1.16 -1.09 -0.97 -0.94 -0.87 -0.71 -0.37 -0.14 3.71 4.18 4.77 4.83 5.12 5.51 5.92 6.03
0.6 of the way from Γ to X: -1.17 -1.09 -0.96 -0.94 -0.87 -0.73 -0.35 -0.11 3.70 4.18 4.77 4.84 5.12 5.55 5.90 6.02
0.8 of the way from Γ to X: -1.18 -1.11 -0.97 -0.94 -0.87 -0.75 -0.33 -0.09 3.70 4.18 4.78 4.84 5.12 5.59 5.87 6.01
0.2 of the way from Y to Γ: -1.21 -1.11 -1.04 -0.97 -0.91 -0.75 -0.41 -0.03 2.99 4.26 4.73 4.79 5.25 5.72 6.03 6.26
0.4 of the way from Y to Γ: -1.22 -1.12 -1.01 -0.96 -0.89 -0.73 -0.40 -0.07 3.17 4.24 4.73 4.81 5.21 5.73 6.01 6.15
0.6 of the way from Y to Γ: -1.19 -1.13 -0.98 -0.95 -0.87 -0.71 -0.40 -0.12 3.40 4.21 4.74 4.82 5.17 5.68 5.95 6.07
0.8 of the way from Y to Γ: -1.14 -1.12 -0.98 -0.94 -0.87 -0.69 -0.40 -0.16 3.62 4.20 4.76 4.83 5.13 5.55 5.92 6.05
0.2 of the way from Γ to Z: -1.14 -1.10 -1.01 -0.95 -0.88 -0.68 -0.39 -0.17 3.70 4.12 4.77 4.83 5.11 5.56 5.92 6.05
0.4 of the way from Γ to Z: -1.17 -1.13 -1.06 -0.97 -0.89 -0.67 -0.38 -0.17 3.66 3.97 4.77 4.83 5.11 5.66 5.91 6.05
0.6 of the way from Γ to Z: -1.23 -1.17 -1.07 -0.96 -0.90 -0.66 -0.37 -0.16 3.60 3.83 4.75 4.84 5.15 5.63 5.94 6.05
0.8 of the way from Γ to Z: -1.26 -1.20 -1.09 -0.94 -0.91 -0.65 -0.37 -0.15 3.52 3.76 4.74 4.84 5.20 5.56 5.96 6.04
0.2 of the way from R_2 to Γ: -1.22 -1.17 -1.06 -0.98 -0.95 -0.71 -0.48 0.00 3.22 3.79 4.71 4.83 5.29 5.66 5.92 6.08
0.4 of the way from R_2 to Γ: -1.23 -1.11 -1.06 -1.00 -0.97 -0.76 -0.42 -0.03 3.33 3.86 4.73 4.83 5.23 5.70 5.91 6.08
0.6 of the way from R_2 to Γ: -1.21 -1.11 -1.00 -0.98 -0.95 -0.77 -0.37 -0.09 3.49 3.99 4.74 4.83 5.16 5.73 5.87 6.06
0.8 of the way from R_2 to Γ: -1.16 -1.12 -0.99 -0.95 -0.91 -0.72 -0.36 -0.16 3.65 4.12 4.76 4.83 5.12 5.61 5.90 6.04
0.2 of the way from Γ to T_2: -1.15 -1.12 -0.99 -0.96 -0.89 -0.69 -0.40 -0.15 3.65 4.12 4.76 4.83 5.13 5.60 5.90 6.05
0.4 of the way from Γ to T_2: -1.23 -1.13 -1.01 -0.98 -0.91 -0.71 -0.43 -0.10 3.49 3.97 4.74 4.84 5.18 5.73 5.89 6.07
0.6 of the way from Γ to T_2: -1.24 -1.13 -1.03 -0.98 -0.91 -0.74 -0.45 -0.07 3.33 3.84 4.73 4.83 5.24 5.70 5.94 6.08
0.8 of the way from Γ to T_2: -1.24 -1.13 -1.02 -0.98 -0.91 -0.77 -0.47 -0.05 3.23 3.76 4.71 4.83 5.29 5.66 5.94 6.06
0.2 of the way from U_2 to Γ: -1.25 -1.17 -1.14 -0.98 -0.92 -0.79 -0.38 -0.05 3.55 3.76 4.74 4.84 5.20 5.58 5.97 6.05
0.4 of the way from U_2 to Γ: -1.21 -1.16 -1.11 -0.97 -0.91 -0.76 -0.36 -0.09 3.61 3.84 4.75 4.83 5.15 5.64 5.94 6.05
0.6 of the way from U_2 to Γ: -1.17 -1.12 -1.08 -0.96 -0.91 -0.72 -0.35 -0.14 3.66 3.98 4.76 4.82 5.10 5.67 5.91 6.04
0.8 of the way from U_2 to Γ: -1.14 -1.09 -1.02 -0.95 -0.89 -0.69 -0.37 -0.17 3.70 4.13 4.77 4.83 5.10 5.57 5.92 6.04
0.2 of the way from Γ to V_2: -1.14 -1.12 -0.98 -0.94 -0.86 -0.68 -0.42 -0.14 3.62 4.19 4.76 4.83 5.13 5.56 5.93 6.06
0.4 of the way from Γ to V_2: -1.19 -1.13 -0.98 -0.94 -0.85 -0.69 -0.45 -0.07 3.40 4.21 4.75 4.83 5.17 5.68 5.97 6.10
0.6 of the way from Γ to V_2: -1.22 -1.13 -0.99 -0.95 -0.84 -0.70 -0.47 -0.01 3.16 4.23 4.74 4.81 5.22 5.71 6.01 6.18
0.8 of the way from Γ to V_2: -1.20 -1.11 -1.03 -0.95 -0.84 -0.71 -0.46 0.02 2.99 4.25 4.74 4.81 5.26 5.70 6.03 6.25
The density of states per eV and atom, smeared by 0.1 eV, against the energy in eV from the valence top. An orbital's share counts only what lies in the atoms' spheres. Energies with no states are left out. Columns: total, O p, Al s, Al p, Sc d, Y d, Hg d.
-7.4: 0.02 0.01 0.00 0.00 0.00 0.00 0.00
-7.2: 0.18 0.07 0.02 0.00 0.00 0.00 0.03
-7.0: 0.40 0.15 0.04 0.01 0.00 0.00 0.08
-6.8: 0.43 0.19 0.04 0.01 0.00 0.00 0.04
-6.6: 0.41 0.20 0.04 0.01 0.00 0.00 0.02
-6.4: 0.43 0.20 0.04 0.01 0.00 0.00 0.03
-6.2: 0.60 0.24 0.04 0.02 0.00 0.00 0.12
-6.0: 0.56 0.22 0.03 0.02 0.00 0.00 0.12
-5.8: 0.53 0.24 0.02 0.03 0.00 0.00 0.07
-5.6: 0.52 0.22 0.02 0.02 0.00 0.00 0.10
-5.4: 0.62 0.20 0.01 0.02 0.00 0.00 0.23
-5.2: 0.72 0.21 0.01 0.02 0.00 0.00 0.31
-5.0: 0.65 0.20 0.01 0.02 0.00 0.00 0.27
-4.8: 0.46 0.19 0.01 0.02 0.00 0.00 0.10
-4.6: 0.51 0.25 0.01 0.02 0.00 0.00 0.06
-4.4: 0.54 0.28 0.01 0.03 0.00 0.00 0.05
-4.2: 0.55 0.30 0.01 0.03 0.00 0.00 0.03
-4.0: 0.55 0.32 0.01 0.03 0.00 0.00 0.02
-3.8: 0.64 0.39 0.01 0.03 0.00 0.00 0.02
-3.6: 0.61 0.38 0.01 0.03 0.00 0.00 0.01
-3.4: 0.57 0.36 0.01 0.03 0.00 0.00 0.01
-3.2: 0.61 0.39 0.00 0.03 0.00 0.00 0.01
-3.0: 0.66 0.43 0.00 0.02 0.00 0.00 0.01
-2.8: 0.68 0.45 0.00 0.02 0.00 0.00 0.01
-2.6: 0.74 0.50 0.00 0.02 0.00 0.01 0.01
-2.4: 0.81 0.56 0.00 0.02 0.00 0.01 0.01
-2.2: 0.91 0.64 0.00 0.02 0.00 0.01 0.01
-2.0: 0.89 0.64 0.00 0.02 0.00 0.00 0.01
-1.8: 0.80 0.58 0.00 0.01 0.00 0.00 0.01
-1.6: 0.70 0.51 0.00 0.01 0.00 0.00 0.01
-1.4: 0.64 0.47 0.00 0.01 0.00 0.00 0.01
-1.2: 0.56 0.41 0.00 0.01 0.00 0.00 0.01
-1.0: 0.50 0.37 0.00 0.01 0.00 0.00 0.01
-0.8: 0.28 0.20 0.00 0.00 0.00 0.00 0.01
-0.6: 0.12 0.08 0.00 0.00 0.00 0.00 0.00
-0.4: 0.15 0.10 0.00 0.00 0.00 0.00 0.00
-0.2: 0.08 0.05 0.00 0.00 0.00 0.00 0.00
0.0: 0.14 0.07 0.00 0.00 0.00 0.00 0.01
0.2: 0.01 0.01 0.00 0.00 0.00 0.00 0.00
3.0: 0.03 0.01 0.00 0.00 0.00 0.00 0.00
3.2: 0.08 0.02 0.00 0.00 0.00 0.00 0.01
3.4: 0.03 0.01 0.00 0.00 0.00 0.00 0.00
3.6: 0.06 0.01 0.00 0.00 0.01 0.00 0.00
3.8: 0.08 0.01 0.00 0.00 0.02 0.00 0.00
4.0: 0.07 0.01 0.00 0.00 0.02 0.00 0.00
4.2: 0.04 0.00 0.00 0.00 0.02 0.00 0.00
4.4: 0.01 0.00 0.00 0.00 0.00 0.00 0.00
4.6: 0.08 0.01 0.00 0.00 0.05 0.00 0.00
4.8: 0.28 0.02 0.00 0.00 0.17 0.01 0.00
5.0: 0.07 0.01 0.00 0.00 0.04 0.00 0.00
5.2: 0.14 0.01 0.00 0.00 0.05 0.01 0.00
5.4: 0.06 0.01 0.00 0.00 0.02 0.00 0.00
5.6: 0.13 0.01 0.00 0.00 0.05 0.02 0.00
5.8: 0.12 0.01 0.00 0.00 0.03 0.03 0.00
6.0: 0.25 0.02 0.00 0.00 0.03 0.09 0.00
6.2: 0.18 0.02 0.00 0.00 0.03 0.05 0.00
6.4: 0.18 0.02 0.00 0.00 0.02 0.04 0.00
6.6: 0.23 0.02 0.00 0.00 0.02 0.08 0.00
6.8: 0.17 0.02 0.01 0.00 0.02 0.04 0.00
7.0: 0.18 0.02 0.01 0.00 0.01 0.04 0.00
7.2: 0.16 0.02 0.01 0.00 0.02 0.03 0.00
7.4: 0.20 0.02 0.01 0.00 0.04 0.03 0.00
7.6: 0.21 0.03 0.01 0.01 0.03 0.03 0.00
7.8: 0.13 0.02 0.01 0.00 0.01 0.01 0.00
8.0: 0.15 0.02 0.01 0.01 0.00 0.02 0.00
8.2: 0.19 0.03 0.01 0.01 0.00 0.02 0.00
8.4: 0.21 0.03 0.01 0.01 0.00 0.04 0.00
8.6: 0.22 0.03 0.01 0.01 0.00 0.03 0.00
8.8: 0.20 0.03 0.01 0.01 0.00 0.02 0.00
9.0: 0.27 0.04 0.02 0.02 0.00 0.02 0.00
9.2: 0.31 0.04 0.02 0.02 0.00 0.01 0.00
9.4: 0.35 0.05 0.03 0.03 0.00 0.01 0.00
9.6: 0.36 0.05 0.03 0.03 0.00 0.01 0.00
9.8: 0.32 0.04 0.03 0.03 0.00 0.01 0.00
10.0: 0.33 0.04 0.03 0.03 0.00 0.01 0.00
10.2: 0.32 0.04 0.03 0.03 0.00 0.01 0.00
10.4: 0.31 0.04 0.03 0.03 0.00 0.01 0.00
10.6: 0.37 0.05 0.04 0.03 0.00 0.01 0.00
10.8: 0.37 0.05 0.04 0.03 0.00 0.01 0.00
11.0: 0.38 0.06 0.05 0.03 0.00 0.00 0.00
11.2: 0.42 0.06 0.06 0.03 0.00 0.00 0.00
11.4: 0.42 0.06 0.05 0.03 0.00 0.00 0.00
11.6: 0.43 0.07 0.05 0.03 0.00 0.00 0.00
11.8: 0.43 0.07 0.05 0.04 0.00 0.00 0.00
12.0: 0.39 0.06 0.04 0.03 0.00 0.00 0.00
12.2: 0.36 0.06 0.03 0.03 0.00 0.00 0.00
12.4: 0.34 0.06 0.03 0.03 0.00 0.00 0.00
12.6: 0.32 0.05 0.02 0.03 0.00 0.00 0.00
12.8: 0.36 0.06 0.02 0.03 0.00 0.00 0.00
13.0: 0.41 0.07 0.02 0.04 0.00 0.00 0.00
13.2: 0.43 0.08 0.02 0.04 0.00 0.00 0.00
13.4: 0.46 0.08 0.02 0.04 0.00 0.00 0.00
13.6: 0.49 0.09 0.03 0.04 0.00 0.00 0.00
13.8: 0.52 0.09 0.03 0.05 0.00 0.00 0.00
14.0: 0.53 0.09 0.03 0.05 0.00 0.00 0.00

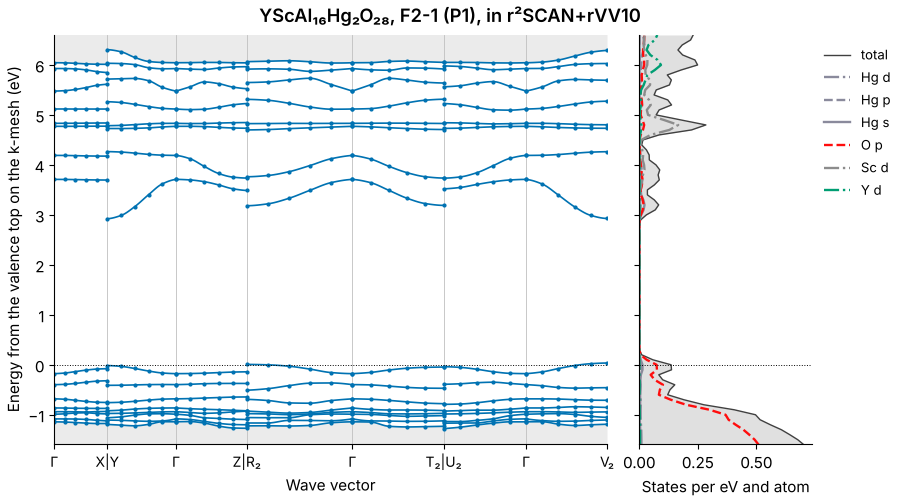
Bands and density of states of F2-1, in its cell of 48 atoms. The gap is 3.09 eV on the k-mesh, which misses an edge, and 2.89 eV along this path. On the mesh the valence top has most weight on O p, and the conduction bottom on Hg s. Dots are calculated levels and lines join them in order of energy; only 16 bands round the valence top were kept, and any others lie in the grey areas.

F2-2, an ordering of polymorph F2, has 48 atoms in the cell that was calculated.
Its relaxation, from the learned potential's structure, with the volume in Å³/atom, the pressure in GPa, the largest force in eV/Å and the energy in meV/atom above the last step's:
10.417 +0.92 0.227 +0.34
10.452 0.00 0.027 0.00
Relaxed:
P1; a 7.251, b 7.424, c 9.596, α 100.1, β 94.2, γ 97.6
Y 0.089 0.144 0.489
Sc 0.590 0.204 0.437
Al 0.160 0.942 0.761
Al 0.538 0.121 0.980
Al 0.067 0.661 0.174
Al 0.691 0.541 0.237
Al 0.405 0.743 0.953
Al 0.807 0.859 0.942
Al 0.329 0.410 0.225
Al 0.939 0.282 0.188
Al 0.681 0.481 0.949
Al 0.027 0.561 0.761
Al 0.203 0.035 0.184
Al 0.099 0.654 0.457
Al 0.851 0.183 0.771
Al 0.257 0.339 0.938
Al 0.813 0.929 0.217
Al 0.443 0.794 0.239
Hg 0.612 0.845 0.593
Hg 0.458 0.528 0.625
O 0.485 0.304 0.882
O 0.131 0.873 0.574
O 0.248 0.800 0.097
O 0.043 0.893 0.293
O 0.363 0.927 0.861
O 0.931 0.538 0.304
O 0.847 0.682 0.076
O 0.725 0.045 0.867
O 0.610 0.670 0.874
O 0.474 0.565 0.116
O 0.385 0.243 0.570
O 0.599 0.926 0.082
O 0.273 0.643 0.324
O 0.112 0.424 0.089
O 0.977 0.790 0.815
O 0.061 0.497 0.578
O 0.728 0.335 0.090
O 0.544 0.412 0.334
O 0.847 0.419 0.820
O 0.160 0.260 0.296
O 0.337 0.193 0.082
O 0.237 0.544 0.859
O 0.792 0.117 0.587
O 0.961 0.038 0.085
O 0.817 0.160 0.317
O 0.097 0.169 0.801
O 0.674 0.783 0.315
O 0.403 0.017 0.316
Y has 7 O at 2.21–2.65 Å; Sc has 5 O at 1.95–2.21 Å; Al has 4 to 6 O at 1.71–2.15 Å (uncounted ones from 2.23); Hg has 1 or 2 O at 2.08–2.71 Å (uncounted ones from 2.55).
By those neighbours, no two Y share an anion; no two Sc share an anion; the Al polyhedra share corners, edges and faces with one another and form a three-dimensional network; no two Hg share an anion. All the bonds between cations and anions together form a three-dimensional network.

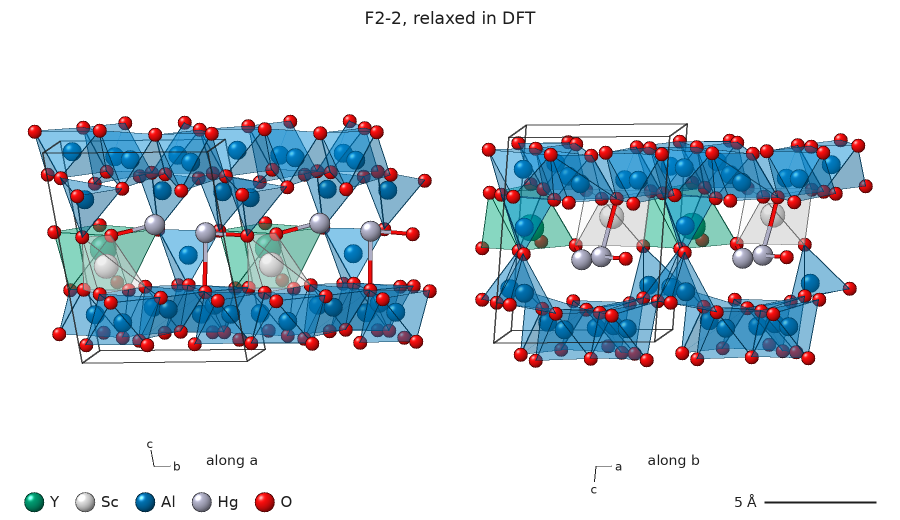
F2-2, relaxed in DFT, seen along a (left) and along b (right), with its conventional cell outlined. Polyhedra are drawn round Y, Sc and Al.

Volume 10.45 Å³/atom. Energy +2.4 meV/atom above DFT's lowest, where the learned potential had +3.4 above its own lowest of these.
On the final k-mesh, 3×3×3, the largest force is 0.026 eV/Å.
The gap is 3.31 eV, and the smallest direct one 3.35 eV.
The valence top lies at k = (0.333, 0.333, 0.333) in the calculated cell's axes, and is, by the weights at the k-mesh's own edge, 61% O p, 21% Hg s, 8% Hg p and 7% Hg d. Its inverse masses along x, y and z are 0.08, 0.15 and 0.24 per electron mass.
The conduction bottom lies at k = (0.000, -0.333, 0.333) in the calculated cell's axes, and is, by the weights at the k-mesh's own edge, 38% Hg s, 29% O p, 11% Hg d, 7% O s and 5% Hg p. Its inverse masses along x, y and z are 0.47, 1.33 and 0.10 per electron mass.
The relaxation and the bands in r²SCAN+rVV10 took 1938 s on 16 CPU cores (AMD EPYC).
In our DFT code, on that code's own k-mesh, r²SCAN without rVV10 gives a gap of 3.33 eV and the hybrid with 28.8% exact exchange 5.36 eV. That share is 1/ε∞, with ε∞ = 3.47 from r²SCAN's linear response for F2-1. Adding the shift gives 5.34 eV.
The density of states per eV and atom, smeared by 0.1 eV, against the energy in eV from the valence top. An orbital's share counts only what lies in the atoms' spheres. Energies with no states are left out. Columns: total, O p, Al s, Sc d, Y d, Hg d.
-7.6: 0.01 0.00 0.00 0.00 0.00 0.00
-7.4: 0.13 0.06 0.02 0.00 0.00 0.00
-7.2: 0.27 0.13 0.03 0.00 0.00 0.01
-7.0: 0.45 0.17 0.04 0.00 0.00 0.10
-6.8: 0.39 0.18 0.04 0.00 0.00 0.04
-6.6: 0.44 0.22 0.05 0.00 0.00 0.01
-6.4: 0.44 0.21 0.04 0.00 0.00 0.02
-6.2: 0.52 0.20 0.03 0.00 0.00 0.13
-6.0: 0.59 0.23 0.02 0.00 0.00 0.14
-5.8: 0.52 0.24 0.02 0.00 0.00 0.07
-5.6: 0.53 0.22 0.02 0.00 0.00 0.11
-5.4: 0.58 0.20 0.01 0.00 0.00 0.19
-5.2: 0.65 0.20 0.01 0.00 0.00 0.25
-5.0: 0.67 0.21 0.01 0.00 0.00 0.27
-4.8: 0.59 0.25 0.01 0.00 0.00 0.15
-4.6: 0.57 0.28 0.01 0.00 0.00 0.08
-4.4: 0.53 0.29 0.01 0.00 0.00 0.04
-4.2: 0.51 0.29 0.01 0.00 0.00 0.03
-4.0: 0.58 0.34 0.01 0.00 0.00 0.02
-3.8: 0.60 0.36 0.01 0.00 0.00 0.02
-3.6: 0.60 0.38 0.01 0.00 0.00 0.01
-3.4: 0.60 0.38 0.00 0.00 0.00 0.01
-3.2: 0.62 0.40 0.00 0.00 0.00 0.01
-3.0: 0.66 0.43 0.00 0.00 0.00 0.01
-2.8: 0.71 0.47 0.00 0.00 0.00 0.01
-2.6: 0.76 0.52 0.00 0.00 0.01 0.01
-2.4: 0.85 0.59 0.00 0.01 0.01 0.01
-2.2: 0.90 0.63 0.00 0.01 0.01 0.01
-2.0: 0.89 0.64 0.00 0.00 0.01 0.01
-1.8: 0.76 0.55 0.00 0.00 0.00 0.01
-1.6: 0.64 0.46 0.00 0.00 0.00 0.01
-1.4: 0.61 0.44 0.00 0.00 0.00 0.01
-1.2: 0.50 0.36 0.00 0.00 0.00 0.01
-1.0: 0.42 0.30 0.00 0.00 0.00 0.01
-0.8: 0.26 0.19 0.00 0.00 0.00 0.01
-0.6: 0.10 0.07 0.00 0.00 0.00 0.00
-0.4: 0.13 0.09 0.00 0.00 0.00 0.00
-0.2: 0.07 0.03 0.00 0.00 0.00 0.00
0.0: 0.13 0.06 0.00 0.00 0.00 0.01
0.2: 0.01 0.00 0.00 0.00 0.00 0.00
3.2: 0.02 0.00 0.00 0.00 0.00 0.00
3.4: 0.08 0.02 0.00 0.00 0.00 0.01
3.6: 0.06 0.01 0.00 0.00 0.00 0.00
3.8: 0.03 0.01 0.00 0.00 0.00 0.00
4.0: 0.07 0.01 0.00 0.00 0.00 0.00
4.2: 0.07 0.01 0.00 0.00 0.00 0.00
4.4: 0.01 0.00 0.00 0.00 0.00 0.00
4.6: 0.05 0.01 0.00 0.01 0.00 0.00
4.8: 0.02 0.00 0.00 0.00 0.00 0.00
5.0: 0.03 0.00 0.00 0.01 0.00 0.00
5.2: 0.14 0.01 0.00 0.07 0.00 0.00
5.4: 0.23 0.02 0.00 0.13 0.01 0.00
5.6: 0.22 0.02 0.00 0.12 0.01 0.00
5.8: 0.12 0.01 0.00 0.04 0.01 0.00
6.0: 0.23 0.02 0.01 0.04 0.04 0.00
6.2: 0.21 0.02 0.01 0.02 0.06 0.00
6.4: 0.23 0.02 0.01 0.02 0.07 0.00
6.6: 0.18 0.02 0.00 0.03 0.05 0.00
6.8: 0.17 0.01 0.00 0.02 0.05 0.00
7.0: 0.15 0.02 0.01 0.01 0.04 0.00
7.2: 0.18 0.02 0.01 0.01 0.05 0.00
7.4: 0.18 0.02 0.01 0.01 0.04 0.00
7.6: 0.23 0.03 0.01 0.02 0.04 0.00
7.8: 0.25 0.03 0.01 0.03 0.04 0.00
8.0: 0.21 0.02 0.01 0.02 0.03 0.00
8.2: 0.25 0.03 0.01 0.02 0.03 0.00
8.4: 0.25 0.03 0.01 0.02 0.03 0.00
8.6: 0.27 0.04 0.02 0.01 0.03 0.00
8.8: 0.27 0.04 0.02 0.01 0.02 0.00
9.0: 0.26 0.03 0.02 0.01 0.01 0.00
9.2: 0.37 0.05 0.03 0.01 0.02 0.00
9.4: 0.37 0.05 0.03 0.00 0.01 0.00
9.6: 0.32 0.04 0.03 0.00 0.01 0.00
9.8: 0.33 0.04 0.03 0.00 0.01 0.00
10.0: 0.33 0.04 0.03 0.00 0.01 0.00
10.2: 0.31 0.04 0.03 0.00 0.00 0.00
10.4: 0.34 0.05 0.04 0.00 0.00 0.00
10.6: 0.36 0.05 0.04 0.00 0.00 0.00
10.8: 0.34 0.05 0.04 0.00 0.00 0.00
11.0: 0.38 0.06 0.05 0.00 0.00 0.00
11.2: 0.41 0.06 0.05 0.00 0.00 0.00
11.4: 0.47 0.07 0.06 0.00 0.01 0.00
11.6: 0.40 0.06 0.05 0.00 0.00 0.00
11.8: 0.43 0.07 0.04 0.00 0.00 0.00
12.0: 0.37 0.06 0.04 0.00 0.00 0.00
12.2: 0.31 0.05 0.03 0.00 0.00 0.00

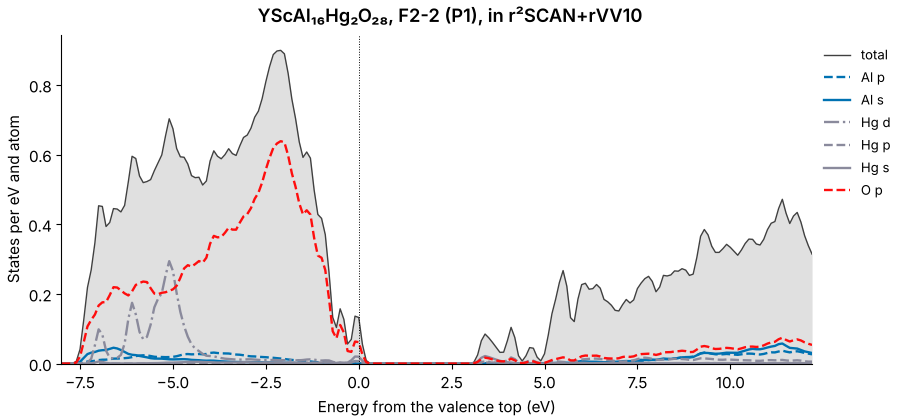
Density of states of F2-2, smeared by 0.1 eV. The gap on the k-mesh is 3.31 eV. The valence top has most weight on O p, and the conduction bottom on Hg s. No bands along a path were calculated for this cell of 48 atoms.

F3-1, one ordering of polymorph F3, has 48 atoms in the cell that was calculated.
Its relaxation, from the learned potential's structure, with the volume in Å³/atom, the pressure in GPa, the largest force in eV/Å and the energy in meV/atom above the last step's:
10.692 +0.86 0.254 +0.36
10.712 -0.01 0.045 +0.01
10.720 0.00 0.019 0.00
Relaxed:
P1; a 7.289, b 7.372, c 9.928, α 76.8, β 87.2, γ 82.2
Y 0.985 0.757 0.516
Sc 0.075 0.254 0.520
Al 0.829 0.964 0.057
Al 0.443 0.101 0.026
Al 0.949 0.662 0.831
Al 0.338 0.544 0.796
Al 0.575 0.721 0.034
Al 0.201 0.841 0.071
Al 0.709 0.419 0.786
Al 0.081 0.284 0.831
Al 0.296 0.453 0.073
Al 0.932 0.555 0.236
Al 0.442 0.236 0.629
Al 0.809 0.039 0.787
Al 0.066 0.143 0.231
Al 0.716 0.351 0.057
Al 0.217 0.917 0.800
Al 0.589 0.830 0.632
Hg 0.551 0.085 0.329
Hg 0.377 0.676 0.392
O 0.492 0.271 0.134
O 0.686 0.861 0.465
O 0.783 0.815 0.920
O 0.000 0.896 0.710
O 0.607 0.906 0.125
O 0.119 0.527 0.717
O 0.169 0.670 0.923
O 0.247 0.025 0.151
O 0.365 0.640 0.135
O 0.546 0.533 0.923
O 0.347 0.268 0.467
O 0.386 0.919 0.935
O 0.768 0.653 0.701
O 0.895 0.421 0.917
O 0.990 0.781 0.162
O 0.954 0.510 0.417
O 0.282 0.317 0.933
O 0.503 0.419 0.694
O 0.107 0.383 0.188
O 0.885 0.268 0.707
O 0.673 0.173 0.920
O 0.736 0.530 0.148
O 0.035 0.065 0.411
O 0.035 0.031 0.928
O 0.234 0.160 0.715
O 0.856 0.145 0.151
O 0.371 0.783 0.699
O 0.619 0.046 0.675
Y has 6 O at 2.25–2.45 Å; Sc has 5 O at 2.01–2.26 Å; Al has 4 to 6 O at 1.73–2.15 Å (uncounted ones from 2.18); Hg has 3 O at 2.05–2.99 Å (uncounted ones from 2.64).
By those neighbours, no two Y share an anion; no two Sc share an anion; the Al polyhedra share corners, edges and faces with one another and form sheets; the Hg polyhedra share corners with one another and form chains. All the bonds between cations and anions together form a three-dimensional network.

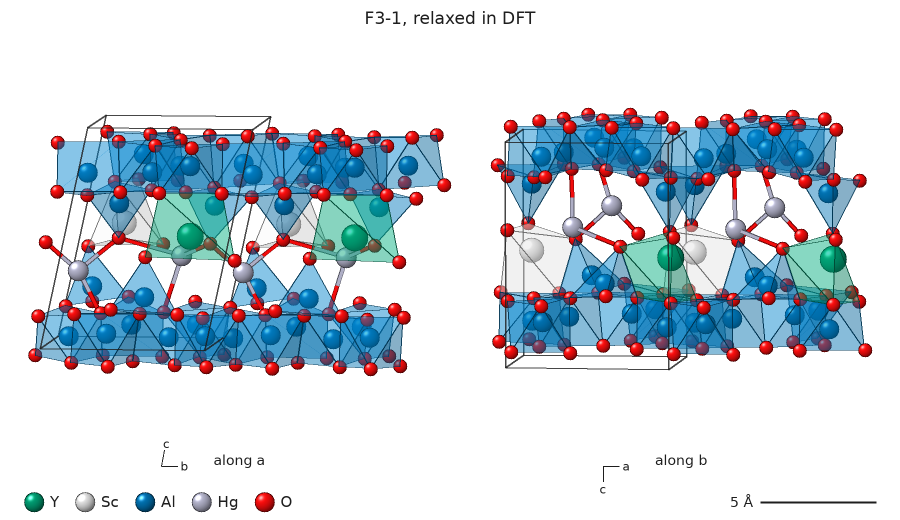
F3-1, relaxed in DFT, seen along a (left) and along b (right), with its conventional cell outlined. Polyhedra are drawn round Y, Sc and Al.

Volume 10.72 Å³/atom. Energy +4.4 meV/atom above DFT's lowest, where the learned potential had +4.0 above its own lowest of these.
On the final k-mesh, 3×3×3, the largest force is 0.021 eV/Å.
The gap is 2.93 eV, and the smallest direct one 2.99 eV.
The valence top lies at k = (0.333, -0.333, 0.333) in the calculated cell's axes, and is, by the weights at the k-mesh's own edge, 46% O p, 40% Hg s, 3% Hg d and 3% Y p. Its inverse masses along x, y and z are 0.26, 0.12 and 0.13 per electron mass.
The conduction bottom lies at k = (0.000, 0.333, 0.000) in the calculated cell's axes, and is, by the weights at the k-mesh's own edge, 35% O p, 28% Hg s, 9% Hg d, 9% O s and 5% Sc d. Its inverse masses along x, y and z are 0.37, 0.57 and 0.13 per electron mass.
The relaxation and the bands in r²SCAN+rVV10 took 2439 s on 16 CPU cores (AMD EPYC).
In our DFT code, on that code's own k-mesh, r²SCAN without rVV10 gives a gap of 2.95 eV and the hybrid with 28.8% exact exchange 4.88 eV. That share is 1/ε∞, with ε∞ = 3.47 from r²SCAN's linear response for F2-1, since this one's own ε∞ wasn't calculated. Adding the shift gives 4.86 eV.
The density of states per eV and atom, smeared by 0.1 eV, against the energy in eV from the valence top. An orbital's share counts only what lies in the atoms' spheres. Energies with no states are left out. Columns: total, O p, Al s, Sc d, Hg d.
-8.0: 0.05 0.02 0.01 0.00 0.00
-7.8: 0.31 0.14 0.03 0.00 0.02
-7.6: 0.42 0.20 0.04 0.00 0.03
-7.4: 0.38 0.18 0.04 0.00 0.02
-7.2: 0.36 0.17 0.04 0.00 0.02
-7.0: 0.41 0.20 0.04 0.00 0.02
-6.8: 0.40 0.19 0.03 0.00 0.03
-6.6: 0.46 0.22 0.03 0.00 0.04
-6.4: 0.50 0.24 0.02 0.00 0.05
-6.2: 0.49 0.23 0.02 0.00 0.06
-6.0: 0.47 0.20 0.01 0.00 0.10
-5.8: 0.59 0.21 0.01 0.00 0.18
-5.6: 0.45 0.20 0.01 0.00 0.10
-5.4: 0.38 0.19 0.01 0.00 0.04
-5.2: 0.48 0.24 0.01 0.00 0.06
-5.0: 0.64 0.29 0.01 0.00 0.13
-4.8: 0.85 0.30 0.01 0.00 0.30
-4.6: 0.79 0.30 0.01 0.00 0.26
-4.4: 0.65 0.32 0.01 0.00 0.12
-4.2: 0.57 0.33 0.01 0.00 0.04
-4.0: 0.63 0.39 0.01 0.00 0.03
-3.8: 0.69 0.44 0.01 0.00 0.02
-3.6: 0.72 0.47 0.00 0.00 0.02
-3.4: 0.70 0.46 0.00 0.00 0.01
-3.2: 0.82 0.55 0.00 0.01 0.02
-3.0: 0.86 0.59 0.00 0.01 0.02
-2.8: 0.92 0.64 0.00 0.00 0.01
-2.6: 0.87 0.62 0.00 0.00 0.01
-2.4: 0.85 0.61 0.00 0.00 0.01
-2.2: 0.80 0.59 0.00 0.00 0.01
-2.0: 0.69 0.50 0.00 0.00 0.01
-1.8: 0.53 0.39 0.00 0.00 0.01
-1.6: 0.47 0.34 0.00 0.00 0.01
-1.4: 0.17 0.12 0.00 0.00 0.01
-1.2: 0.09 0.05 0.00 0.00 0.01
-1.0: 0.12 0.07 0.00 0.00 0.02
-0.4: 0.01 0.00 0.00 0.00 0.00
-0.2: 0.07 0.02 0.00 0.00 0.00
0.0: 0.12 0.04 0.00 0.00 0.00
0.2: 0.01 0.00 0.00 0.00 0.00
2.8: 0.02 0.01 0.00 0.00 0.00
3.0: 0.12 0.03 0.00 0.00 0.01
3.2: 0.06 0.01 0.00 0.00 0.00
4.0: 0.06 0.00 0.00 0.01 0.00
4.2: 0.09 0.01 0.00 0.01 0.00
4.4: 0.20 0.01 0.00 0.09 0.00
4.6: 0.37 0.03 0.00 0.17 0.00
4.8: 0.29 0.03 0.00 0.12 0.00
5.0: 0.18 0.02 0.00 0.05 0.00
5.2: 0.14 0.01 0.00 0.03 0.00
5.4: 0.17 0.01 0.00 0.03 0.00
5.6: 0.16 0.01 0.00 0.04 0.00
5.8: 0.23 0.02 0.01 0.06 0.00
6.0: 0.19 0.02 0.00 0.04 0.00
6.2: 0.13 0.01 0.00 0.01 0.00
6.4: 0.11 0.01 0.00 0.01 0.00
6.6: 0.16 0.02 0.01 0.01 0.00
6.8: 0.13 0.01 0.01 0.00 0.00
7.0: 0.18 0.02 0.01 0.01 0.00
7.2: 0.12 0.01 0.01 0.00 0.00
7.4: 0.21 0.03 0.01 0.01 0.00
7.6: 0.21 0.03 0.01 0.00 0.00
7.8: 0.18 0.02 0.01 0.00 0.00
8.0: 0.22 0.03 0.01 0.00 0.00
8.2: 0.24 0.03 0.02 0.00 0.00
8.4: 0.27 0.04 0.02 0.00 0.00
8.6: 0.31 0.04 0.03 0.00 0.00
8.8: 0.35 0.04 0.03 0.00 0.00
9.0: 0.34 0.04 0.03 0.00 0.00
9.2: 0.35 0.04 0.03 0.00 0.00
9.4: 0.40 0.05 0.04 0.00 0.00
9.6: 0.31 0.04 0.03 0.00 0.00
9.8: 0.33 0.04 0.03 0.00 0.00
10.0: 0.31 0.04 0.04 0.00 0.00
10.2: 0.40 0.05 0.05 0.00 0.00
10.4: 0.43 0.06 0.06 0.00 0.00
10.6: 0.44 0.06 0.06 0.00 0.00
10.8: 0.46 0.07 0.06 0.00 0.00
11.0: 0.38 0.06 0.04 0.00 0.00
11.2: 0.38 0.06 0.04 0.00 0.00
11.4: 0.33 0.05 0.03 0.00 0.00
11.6: 0.38 0.06 0.03 0.00 0.00

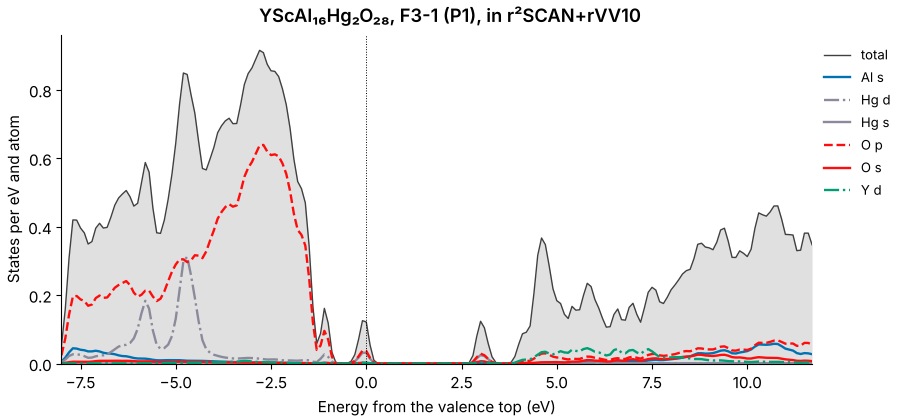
Density of states of F3-1, smeared by 0.1 eV. The gap on the k-mesh is 2.93 eV. The valence top has most weight on O p, and the conduction bottom on O p. No bands along a path were calculated for this cell of 48 atoms.

S13, an ordered state, has 48 atoms in the cell that was calculated.
Its relaxation, from the learned potential's structure, with the volume in Å³/atom, the pressure in GPa, the largest force in eV/Å and the energy in meV/atom above the last step's:
10.822 +0.87 0.314 +0.65
10.840 -0.02 0.226 +0.12
10.851 -0.20 0.319 +0.16
10.846 +0.04 0.020 0.00
Relaxed:
P1; a 5.739, b 9.865, c 10.132, α 76.6, β 73.9, γ 73.3
Y 0.723 0.365 0.056
Sc 0.898 0.606 0.475
Al 0.501 0.429 0.443
Al 0.326 0.832 0.391
Al 0.191 0.592 0.904
Al 0.876 0.867 0.255
Al 0.618 0.758 0.893
Al 0.146 0.397 0.176
Al 0.070 0.118 0.616
Al 0.571 0.104 0.632
Al 0.140 0.381 0.723
Al 0.635 0.380 0.723
Al 0.933 0.138 0.367
Al 0.433 0.134 0.365
Al 0.433 0.840 0.663
Al 0.941 0.841 0.665
Al 0.279 0.647 0.178
Al 0.769 0.647 0.178
Hg 0.122 0.007 0.925
Hg 0.309 0.101 0.077
O 0.138 0.760 0.326
O 0.414 0.701 0.826
O 0.650 0.759 0.326
O 0.765 0.758 0.588
O 0.429 0.254 0.186
O 0.731 0.200 0.703
O 0.958 0.272 0.206
O 0.244 0.202 0.700
O 0.943 0.519 0.050
O 0.359 0.518 0.053
O 0.421 0.017 0.542
O 0.093 0.947 0.745
O 0.030 0.537 0.279
O 0.192 0.475 0.550
O 0.592 0.241 0.441
O 0.830 0.402 0.819
O 0.272 0.013 0.313
O 0.591 0.925 0.768
O 0.995 0.773 0.108
O 0.264 0.776 0.570
O 0.770 0.038 0.291
O 0.940 0.700 0.824
O 0.895 0.018 0.543
O 0.528 0.743 0.076
O 0.534 0.530 0.272
O 0.662 0.474 0.549
O 0.318 0.431 0.814
O 0.106 0.225 0.441
Y has 5 O at 2.17–2.28 Å; Sc has 6 O at 1.95–2.34 Å; Al has 4 to 6 O at 1.71–2.08 Å; Hg has 1 or 3 O at 2.10–2.49 Å.
By those neighbours, no two Y share an anion; no two Sc share an anion; the Al polyhedra share corners and edges with one another and form a three-dimensional network; no two Hg share an anion. All the bonds between cations and anions together form a three-dimensional network.

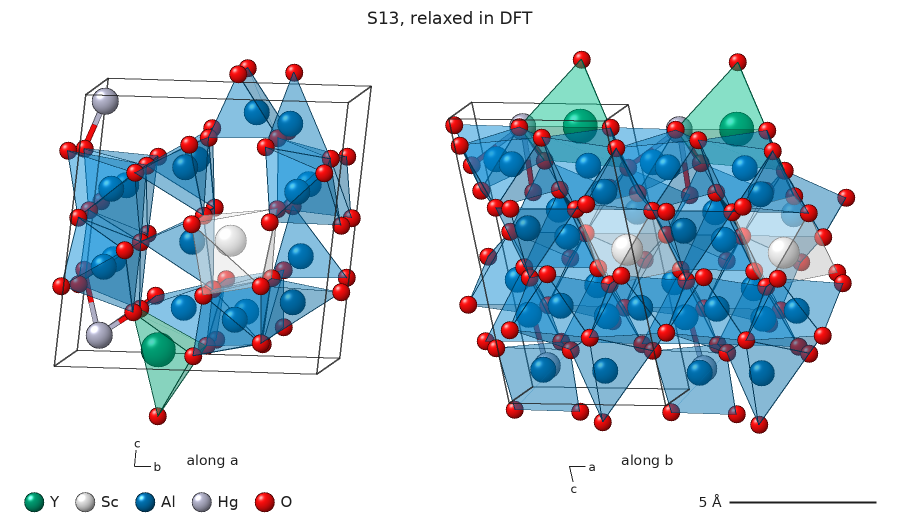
S13, relaxed in DFT, seen along a (left) and along b (right), with its conventional cell outlined. Polyhedra are drawn round Y, Sc and Al.

Volume 10.85 Å³/atom. Energy +7.8 meV/atom above DFT's lowest, where the learned potential had +7.1 above its own lowest of these.
On the final k-mesh, 5×3×3, the largest force is 0.021 eV/Å.
The gap is 2.42 eV, and the smallest direct one 2.45 eV.
The valence top lies at k = (-0.200, 0.333, 0.333) in the calculated cell's axes, and is, by the weights at the k-mesh's own edge, 82% O p, 8% Hg s and 5% Hg p. Its inverse masses along x, y and z are 0.04, 0.09 and 0.75 per electron mass.
The conduction bottom lies at k = (0.400, 0.333, 0.000) in the calculated cell's axes, and is, by the weights at the k-mesh's own edge, 36% O p, 29% Hg s, 16% Hg p, 11% Hg d and 3% O s. Its inverse masses along x, y and z are 1.53, 0.10 and 0.15 per electron mass.
The relaxation and the bands in r²SCAN+rVV10 took 3605 s on 16 CPU cores (AMD EPYC).
In our DFT code, on that code's own k-mesh, r²SCAN without rVV10 gives a gap of 2.57 eV and the hybrid with 28.8% exact exchange 4.58 eV. That share is 1/ε∞, with ε∞ = 3.47 from r²SCAN's linear response for F2-1, since this one's own ε∞ wasn't calculated. Adding the shift gives 4.43 eV.
The density of states per eV and atom, smeared by 0.1 eV, against the energy in eV from the valence top. An orbital's share counts only what lies in the atoms' spheres. Energies with no states are left out. Columns: total, O p, Al s, Sc d, Y d, Hg d.
-7.4: 0.01 0.00 0.00 0.00 0.00 0.01
-7.2: 0.15 0.02 0.00 0.00 0.00 0.09
-7.0: 0.07 0.02 0.00 0.00 0.00 0.03
-6.8: 0.14 0.06 0.02 0.00 0.00 0.01
-6.6: 0.34 0.14 0.04 0.00 0.00 0.06
-6.4: 0.49 0.19 0.04 0.00 0.00 0.10
-6.2: 0.51 0.19 0.04 0.00 0.00 0.11
-6.0: 0.47 0.19 0.04 0.00 0.00 0.09
-5.8: 0.51 0.20 0.03 0.00 0.00 0.12
-5.6: 0.61 0.21 0.03 0.00 0.00 0.18
-5.4: 0.70 0.25 0.02 0.00 0.00 0.21
-5.2: 0.68 0.25 0.02 0.00 0.00 0.19
-5.0: 0.61 0.24 0.02 0.00 0.00 0.14
-4.8: 0.56 0.25 0.02 0.00 0.00 0.10
-4.6: 0.56 0.26 0.01 0.00 0.00 0.08
-4.4: 0.56 0.27 0.01 0.00 0.00 0.07
-4.2: 0.57 0.30 0.01 0.00 0.00 0.05
-4.0: 0.58 0.32 0.01 0.00 0.00 0.03
-3.8: 0.58 0.33 0.01 0.00 0.00 0.02
-3.6: 0.58 0.35 0.01 0.00 0.00 0.02
-3.4: 0.54 0.34 0.01 0.00 0.00 0.01
-3.2: 0.61 0.39 0.01 0.00 0.01 0.01
-3.0: 0.59 0.38 0.01 0.00 0.01 0.01
-2.8: 0.60 0.39 0.00 0.00 0.00 0.01
-2.6: 0.80 0.53 0.01 0.00 0.01 0.01
-2.4: 0.82 0.55 0.00 0.00 0.01 0.01
-2.2: 0.73 0.50 0.00 0.00 0.00 0.01
-2.0: 0.75 0.52 0.00 0.00 0.00 0.01
-1.8: 0.74 0.52 0.00 0.00 0.00 0.01
-1.6: 0.68 0.48 0.00 0.00 0.00 0.01
-1.4: 0.69 0.49 0.00 0.00 0.00 0.01
-1.2: 0.70 0.50 0.00 0.00 0.00 0.01
-1.0: 0.71 0.52 0.00 0.00 0.00 0.01
-0.8: 0.48 0.35 0.00 0.00 0.00 0.01
-0.6: 0.44 0.32 0.00 0.00 0.00 0.01
-0.4: 0.22 0.16 0.00 0.00 0.00 0.00
-0.2: 0.23 0.15 0.00 0.00 0.00 0.00
0.0: 0.17 0.11 0.00 0.00 0.00 0.00
0.2: 0.01 0.01 0.00 0.00 0.00 0.00
2.4: 0.06 0.01 0.00 0.00 0.00 0.00
2.6: 0.02 0.00 0.00 0.00 0.00 0.00
2.8: 0.03 0.00 0.00 0.00 0.00 0.00
3.0: 0.05 0.01 0.00 0.00 0.00 0.00
3.2: 0.01 0.00 0.00 0.00 0.00 0.00
3.4: 0.03 0.01 0.00 0.00 0.00 0.00
4.2: 0.03 0.00 0.00 0.00 0.00 0.00
4.4: 0.09 0.01 0.00 0.00 0.01 0.00
4.6: 0.09 0.01 0.00 0.00 0.01 0.00
4.8: 0.02 0.00 0.00 0.00 0.00 0.00
5.0: 0.13 0.01 0.00 0.06 0.01 0.00
5.2: 0.19 0.02 0.00 0.07 0.01 0.00
5.4: 0.21 0.02 0.00 0.08 0.02 0.00
5.6: 0.19 0.01 0.00 0.10 0.01 0.00
5.8: 0.22 0.02 0.00 0.09 0.03 0.00
6.0: 0.18 0.02 0.00 0.02 0.05 0.00
6.2: 0.17 0.02 0.01 0.01 0.05 0.00
6.4: 0.18 0.02 0.01 0.03 0.04 0.00
6.6: 0.15 0.01 0.01 0.02 0.03 0.00
6.8: 0.15 0.01 0.00 0.02 0.03 0.00
7.0: 0.17 0.02 0.01 0.02 0.03 0.00
7.2: 0.27 0.03 0.01 0.04 0.04 0.00
7.4: 0.22 0.02 0.01 0.04 0.03 0.00
7.6: 0.22 0.03 0.01 0.04 0.02 0.00
7.8: 0.15 0.02 0.01 0.02 0.01 0.00
8.0: 0.20 0.03 0.01 0.01 0.01 0.00
8.2: 0.23 0.03 0.01 0.01 0.02 0.00
8.4: 0.24 0.03 0.01 0.01 0.02 0.00
8.6: 0.29 0.04 0.01 0.01 0.02 0.00
8.8: 0.30 0.04 0.01 0.01 0.02 0.00
9.0: 0.32 0.04 0.01 0.01 0.03 0.00
9.2: 0.30 0.04 0.01 0.00 0.03 0.00
9.4: 0.31 0.04 0.02 0.00 0.02 0.00
9.6: 0.30 0.04 0.02 0.00 0.02 0.00
9.8: 0.31 0.04 0.02 0.00 0.02 0.00
10.0: 0.31 0.04 0.02 0.00 0.01 0.00
10.2: 0.26 0.03 0.02 0.00 0.01 0.00
10.4: 0.28 0.04 0.02 0.00 0.01 0.00
10.6: 0.30 0.04 0.03 0.00 0.01 0.00
10.8: 0.31 0.04 0.03 0.00 0.01 0.00
11.0: 0.31 0.04 0.04 0.00 0.00 0.00
11.2: 0.32 0.04 0.04 0.00 0.00 0.00
11.4: 0.32 0.04 0.04 0.00 0.00 0.00
11.6: 0.32 0.05 0.04 0.00 0.00 0.00
11.8: 0.37 0.06 0.05 0.00 0.01 0.00
12.0: 0.40 0.06 0.05 0.00 0.00 0.00
12.2: 0.42 0.07 0.05 0.00 0.00 0.00
12.4: 0.41 0.07 0.05 0.00 0.00 0.00

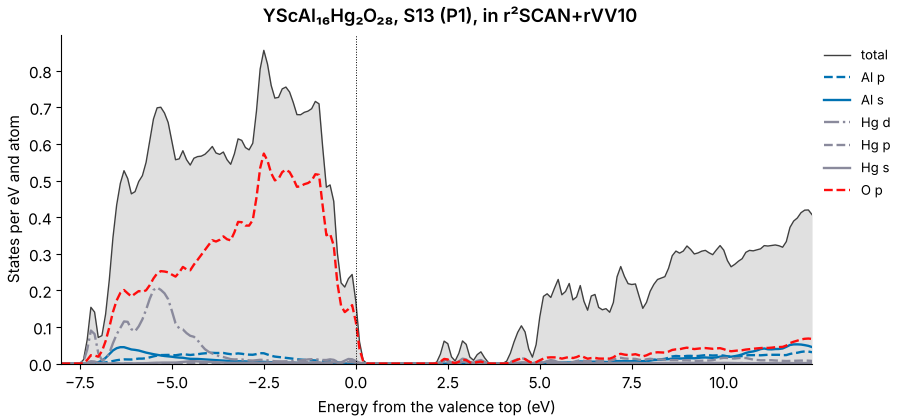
Density of states of S13, smeared by 0.1 eV. The gap on the k-mesh is 2.42 eV. The valence top has most weight on O p, and the conduction bottom on O p. No bands along a path were calculated for this cell of 48 atoms.

S15, an ordered state, has 48 atoms in the cell that was calculated.
Its relaxation, from the learned potential's structure, with the volume in Å³/atom, the pressure in GPa, the largest force in eV/Å and the energy in meV/atom above the last step's:
10.953 +0.91 0.336 +1.05
10.937 +0.58 0.263 +0.36
10.926 +0.15 0.121 +0.09
10.954 -0.26 0.133 +0.15
10.947 +0.02 0.060 +0.05
10.936 +0.13 0.107 +0.06
10.939 +0.02 0.023 0.00
Relaxed:
P1; a 5.889, b 9.528, c 9.907, α 98.2, β 107.2, γ 90.1
Y 0.942 0.929 0.352
Sc 0.317 0.329 0.107
Al 0.979 0.553 0.430
Al 0.477 0.537 0.429
Al 0.178 0.621 0.827
Al 0.565 0.083 0.602
Al 0.683 0.631 0.838
Al 0.125 0.117 0.730
Al 0.459 0.834 0.383
Al 0.824 0.353 0.115
Al 0.205 0.261 0.397
Al 0.720 0.263 0.400
Al 0.080 0.624 0.129
Al 0.584 0.621 0.131
Al 0.922 0.338 0.839
Al 0.444 0.340 0.838
Al 0.840 0.828 0.642
Al 0.329 0.825 0.638
Hg 0.617 0.028 0.952
Hg 0.347 0.916 0.076
O 0.898 0.696 0.766
O 0.844 0.190 0.686
O 0.397 0.695 0.765
O 0.156 0.437 0.783
O 0.628 0.783 0.260
O 0.645 0.273 0.216
O 0.172 0.802 0.244
O 0.099 0.265 0.213
O 0.304 0.945 0.497
O 0.723 0.947 0.499
O 0.018 0.442 0.026
O 0.734 0.239 0.936
O 0.518 0.712 0.517
O 0.239 0.449 0.465
O 0.890 0.547 0.242
O 0.977 0.167 0.428
O 0.275 0.668 0.016
O 0.217 0.222 0.904
O 0.624 0.931 0.724
O 0.656 0.445 0.783
O 0.778 0.682 0.025
O 0.370 0.188 0.688
O 0.539 0.442 0.027
O 0.125 0.933 0.721
O 0.026 0.727 0.523
O 0.752 0.452 0.467
O 0.483 0.187 0.440
O 0.383 0.544 0.244
Y has 5 O at 2.18–2.28 Å; Sc has 6 O at 2.02–2.25 Å; Al has 4 to 6 O at 1.74–2.14 Å; Hg has 2 or 3 O at 2.16–2.56 Å.
By those neighbours, no two Y share an anion; no two Sc share an anion; the Al polyhedra share corners and edges with one another and form a three-dimensional network; no two Hg share an anion. All the bonds between cations and anions together form a three-dimensional network.

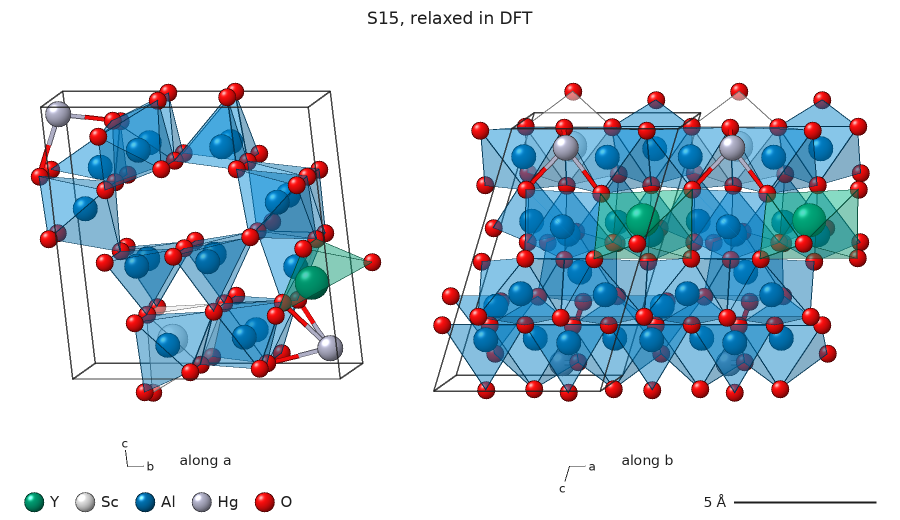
S15, relaxed in DFT, seen along a (left) and along b (right), with its conventional cell outlined. Polyhedra are drawn round Y, Sc and Al.

Volume 10.94 Å³/atom. Energy +8.9 meV/atom above DFT's lowest, where the learned potential had +7.8 above its own lowest of these.
On the final k-mesh, 4×3×3, the largest force is 0.022 eV/Å.
The gap is 2.19 eV, and direct to within 0.005 eV.
The valence top lies at k = (0.500, 0.000, 0.333) in the calculated cell's axes, and is, by the weights at the k-mesh's own edge, 63% O p, 19% Hg s, 10% Hg p and 6% Hg d. Its inverse masses along x, y and z are 0.43, 0.32 and 0.05 per electron mass.
The conduction bottom lies at k = (0.500, 0.333, 0.333) in the calculated cell's axes, and is, by the weights at the k-mesh's own edge, 38% O p, 32% Hg s, 15% Hg p, 8% Hg d and 3% O s. Its inverse masses along x, y and z are 1.50, 0.02 and 0.07 per electron mass.
The relaxation and the bands in r²SCAN+rVV10 took 5306 s on 16 CPU cores (AMD EPYC).
In our DFT code, on that code's own k-mesh, r²SCAN without rVV10 gives a gap of 2.38 eV and the hybrid with 28.8% exact exchange 4.28 eV. That share is 1/ε∞, with ε∞ = 3.47 from r²SCAN's linear response for F2-1, since this one's own ε∞ wasn't calculated. Adding the shift gives 4.09 eV.
The density of states per eV and atom, smeared by 0.1 eV, against the energy in eV from the valence top. An orbital's share counts only what lies in the atoms' spheres. Energies with no states are left out. Columns: total, O p, Al s, Sc d, Y d, Hg d.
-7.2: 0.01 0.00 0.00 0.00 0.00 0.00
-7.0: 0.12 0.06 0.02 0.00 0.00 0.01
-6.8: 0.33 0.11 0.03 0.00 0.00 0.09
-6.6: 0.37 0.15 0.04 0.00 0.00 0.06
-6.4: 0.49 0.21 0.05 0.00 0.00 0.06
-6.2: 0.55 0.23 0.05 0.00 0.00 0.09
-6.0: 0.55 0.21 0.04 0.00 0.00 0.12
-5.8: 0.54 0.21 0.03 0.00 0.00 0.12
-5.6: 0.57 0.22 0.02 0.00 0.00 0.14
-5.4: 0.58 0.21 0.02 0.00 0.00 0.18
-5.2: 0.65 0.23 0.02 0.00 0.00 0.20
-5.0: 0.65 0.25 0.01 0.00 0.00 0.18
-4.8: 0.58 0.25 0.01 0.00 0.00 0.13
-4.6: 0.59 0.27 0.01 0.00 0.00 0.10
-4.4: 0.65 0.32 0.01 0.00 0.00 0.09
-4.2: 0.60 0.31 0.01 0.00 0.00 0.06
-4.0: 0.65 0.36 0.01 0.00 0.00 0.04
-3.8: 0.60 0.35 0.01 0.00 0.00 0.03
-3.6: 0.57 0.34 0.01 0.00 0.00 0.02
-3.4: 0.57 0.36 0.01 0.00 0.01 0.01
-3.2: 0.60 0.38 0.01 0.00 0.01 0.01
-3.0: 0.62 0.40 0.01 0.00 0.01 0.01
-2.8: 0.69 0.45 0.00 0.00 0.00 0.01
-2.6: 0.68 0.45 0.00 0.00 0.00 0.01
-2.4: 0.70 0.48 0.00 0.00 0.00 0.01
-2.2: 0.74 0.51 0.00 0.00 0.00 0.01
-2.0: 0.74 0.52 0.00 0.00 0.00 0.01
-1.8: 0.85 0.61 0.00 0.00 0.00 0.01
-1.6: 0.82 0.59 0.00 0.00 0.00 0.01
-1.4: 0.65 0.47 0.00 0.00 0.00 0.01
-1.2: 0.66 0.48 0.00 0.00 0.01 0.01
-1.0: 0.51 0.37 0.00 0.00 0.00 0.01
-0.8: 0.59 0.43 0.00 0.00 0.00 0.01
-0.6: 0.39 0.29 0.00 0.00 0.00 0.01
-0.4: 0.10 0.07 0.00 0.00 0.00 0.01
-0.2: 0.07 0.03 0.00 0.00 0.00 0.00
0.0: 0.13 0.06 0.00 0.00 0.00 0.01
0.2: 0.01 0.00 0.00 0.00 0.00 0.00
2.0: 0.01 0.00 0.00 0.00 0.00 0.00
2.2: 0.04 0.01 0.00 0.00 0.00 0.00
2.4: 0.03 0.00 0.00 0.00 0.00 0.00
2.6: 0.08 0.01 0.00 0.00 0.00 0.00
2.8: 0.01 0.00 0.00 0.00 0.00 0.00
3.0: 0.03 0.01 0.00 0.00 0.00 0.00
3.2: 0.02 0.00 0.00 0.00 0.00 0.00
4.2: 0.04 0.00 0.00 0.00 0.00 0.00
4.4: 0.12 0.01 0.00 0.00 0.01 0.00
4.6: 0.05 0.01 0.00 0.00 0.01 0.00
5.0: 0.04 0.00 0.00 0.00 0.00 0.00
5.2: 0.15 0.01 0.00 0.02 0.02 0.00
5.4: 0.21 0.02 0.00 0.07 0.02 0.00
5.6: 0.32 0.03 0.00 0.15 0.02 0.00
5.8: 0.28 0.02 0.01 0.11 0.04 0.00
6.0: 0.17 0.02 0.00 0.01 0.05 0.00
6.2: 0.14 0.01 0.00 0.01 0.04 0.00
6.4: 0.16 0.02 0.00 0.01 0.04 0.00
6.6: 0.15 0.02 0.00 0.01 0.03 0.00
6.8: 0.18 0.02 0.01 0.02 0.02 0.00
7.0: 0.19 0.02 0.01 0.03 0.02 0.00
7.2: 0.19 0.02 0.01 0.01 0.02 0.00
7.4: 0.21 0.02 0.01 0.02 0.03 0.00
7.6: 0.28 0.03 0.01 0.02 0.03 0.00
7.8: 0.29 0.03 0.01 0.04 0.03 0.00
8.0: 0.30 0.04 0.01 0.03 0.02 0.00
8.2: 0.30 0.04 0.01 0.03 0.02 0.00
8.4: 0.23 0.03 0.01 0.02 0.01 0.00
8.6: 0.27 0.04 0.01 0.04 0.01 0.00
8.8: 0.29 0.04 0.01 0.03 0.01 0.00
9.0: 0.32 0.04 0.01 0.01 0.02 0.00
9.2: 0.34 0.04 0.02 0.01 0.04 0.00
9.4: 0.27 0.04 0.02 0.00 0.03 0.00
9.6: 0.29 0.04 0.02 0.00 0.03 0.00
9.8: 0.24 0.03 0.02 0.00 0.02 0.00
10.0: 0.25 0.03 0.02 0.00 0.01 0.00
10.2: 0.26 0.03 0.02 0.00 0.01 0.00
10.4: 0.27 0.04 0.03 0.00 0.01 0.00
10.6: 0.32 0.04 0.03 0.00 0.01 0.00
10.8: 0.32 0.05 0.04 0.00 0.01 0.00
11.0: 0.30 0.04 0.04 0.00 0.01 0.00
11.2: 0.35 0.05 0.05 0.00 0.01 0.00
11.4: 0.35 0.06 0.05 0.00 0.01 0.00
11.6: 0.40 0.06 0.05 0.00 0.01 0.00
11.8: 0.40 0.06 0.04 0.00 0.01 0.00
12.0: 0.42 0.06 0.04 0.00 0.01 0.00
12.2: 0.38 0.06 0.04 0.00 0.00 0.00

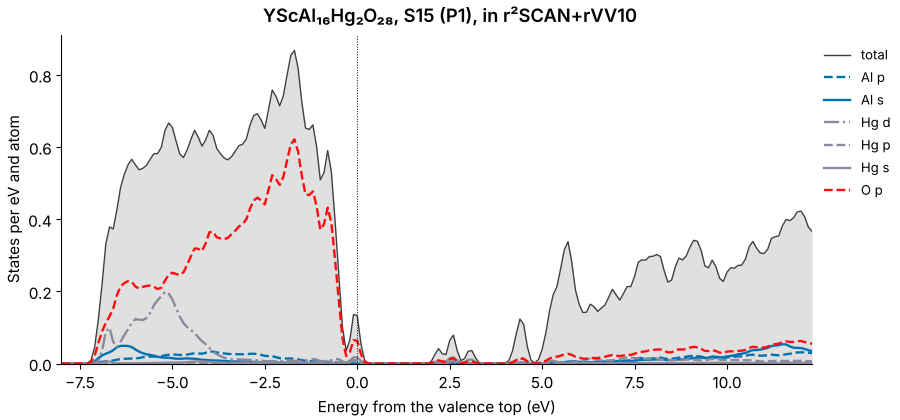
Density of states of S15, smeared by 0.1 eV. The gap on the k-mesh is 2.19 eV. The valence top has most weight on O p, and the conduction bottom on O p. No bands along a path were calculated for this cell of 48 atoms.

S17, an ordered state, has 48 atoms in the cell that was calculated.
Its relaxation, from the learned potential's structure, with the volume in Å³/atom, the pressure in GPa, the largest force in eV/Å and the energy in meV/atom above the last step's:
10.344 +1.06 0.367 +1.41
10.325 +0.84 0.280 +0.59
10.340 +0.06 0.259 +0.08
10.358 -0.14 0.041 +0.04
10.349 -0.03 0.038 0.00
Relaxed:
P1; a 7.270, b 7.417, c 9.525, α 95.2, β 99.9, γ 98.5
Y 0.483 0.047 0.458
Sc 0.925 0.985 0.412
Al 0.296 0.367 0.919
Al 0.490 0.779 0.167
Al 0.900 0.236 0.701
Al 0.849 0.912 0.111
Al 0.028 0.631 0.888
Al 0.229 0.039 0.124
Al 0.595 0.458 0.698
Al 0.612 0.169 0.155
Al 0.743 0.846 0.701
Al 0.995 0.296 0.135
Al 0.428 0.755 0.892
Al 0.406 0.431 0.327
Al 0.572 0.139 0.881
Al 0.722 0.532 0.124
Al 0.179 0.977 0.714
Al 0.114 0.670 0.174
Hg 0.860 0.543 0.447
Hg 0.195 0.542 0.586
O 0.167 0.231 0.031
O 0.334 0.170 0.799
O 0.560 0.586 0.254
O 0.949 0.016 0.738
O 0.913 0.738 0.246
O 0.838 0.200 0.513
O 0.776 0.110 0.022
O 0.932 0.503 0.035
O 0.070 0.410 0.801
O 0.309 0.853 0.255
O 0.679 0.257 0.747
O 0.679 0.975 0.252
O 0.489 0.407 0.513
O 0.544 0.339 0.015
O 0.645 0.731 0.032
O 0.799 0.636 0.755
O 0.038 0.088 0.233
O 0.427 0.531 0.791
O 0.429 0.203 0.261
O 0.674 0.847 0.516
O 0.291 0.618 0.019
O 0.427 0.976 0.033
O 0.559 0.906 0.786
O 0.802 0.353 0.232
O 0.192 0.776 0.794
O 0.178 0.476 0.264
O 0.193 0.979 0.531
O 0.040 0.839 0.027
Y has 5 O at 2.22–2.60 Å (uncounted ones from 2.67); Sc has 6 O at 2.03–2.37 Å; Al has 4 to 6 O at 1.72–2.16 Å; Hg has 4 O at 2.32–2.68 Å.
By those neighbours, no two Y share an anion; no two Sc share an anion; the Al polyhedra share corners, edges and faces with one another and form a three-dimensional network; no two Hg share an anion. All the bonds between cations and anions together form a three-dimensional network.

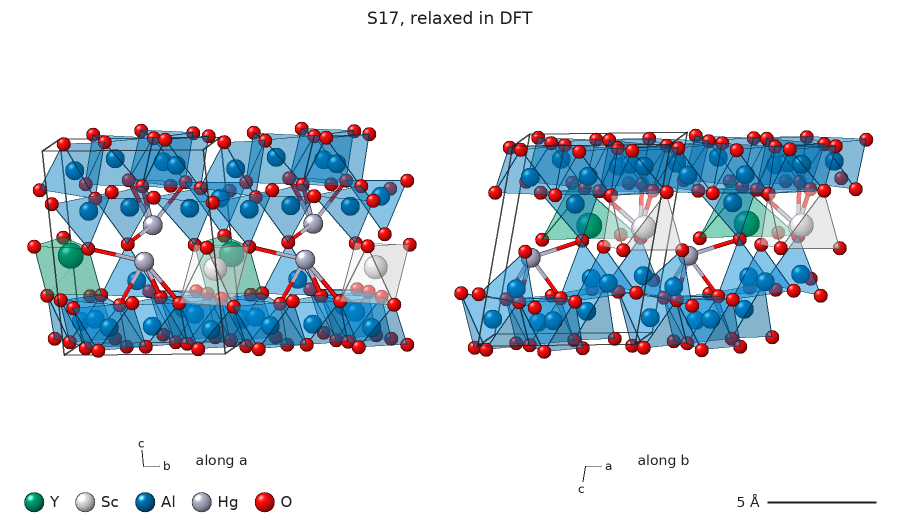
S17, relaxed in DFT, seen along a (left) and along b (right), with its conventional cell outlined. Polyhedra are drawn round Y, Sc and Al.

Volume 10.35 Å³/atom. Energy +4.7 meV/atom above DFT's lowest, where the learned potential had +7.9 above its own lowest of these.
On the final k-mesh, 4×3×3, the largest force is 0.036 eV/Å.
The gap is 2.01 eV, and the smallest direct one 2.06 eV.
The valence top lies at k = (0.500, -0.333, 0.333) in the calculated cell's axes, and is, by the weights at the k-mesh's own edge, 58% O p, 26% Hg s, 7% Hg p and 6% Hg d. Its inverse masses along x, y and z are 0.35, 0.04 and 0.32 per electron mass.
The conduction bottom lies at k = (0.500, 0.000, 0.000) in the calculated cell's axes, and is, by the weights at the k-mesh's own edge, 46% Hg s, 31% O p, 8% Hg p, 6% O s and 4% Hg d. Its inverse masses along x, y and z are 1.87, 0.26 and 0.26 per electron mass.
The relaxation and the bands in r²SCAN+rVV10 took 3763 s on 16 CPU cores (AMD EPYC).
In our DFT code, on that code's own k-mesh, r²SCAN without rVV10 gives a gap of 2.16 eV and the hybrid with 28.8% exact exchange 4.03 eV. That share is 1/ε∞, with ε∞ = 3.47 from r²SCAN's linear response for F2-1, since this one's own ε∞ wasn't calculated. Adding the shift gives 3.88 eV.
The density of states per eV and atom, smeared by 0.1 eV, against the energy in eV from the valence top. An orbital's share counts only what lies in the atoms' spheres. Energies with no states are left out. Columns: total, O p, Al s, Sc d, Y d, Hg d.
-7.8: 0.07 0.03 0.01 0.00 0.00 0.01
-7.6: 0.26 0.12 0.03 0.00 0.00 0.02
-7.4: 0.34 0.15 0.04 0.00 0.00 0.03
-7.2: 0.41 0.17 0.04 0.00 0.00 0.06
-7.0: 0.44 0.19 0.04 0.00 0.00 0.05
-6.8: 0.45 0.20 0.04 0.00 0.00 0.05
-6.6: 0.47 0.20 0.03 0.00 0.00 0.07
-6.4: 0.58 0.23 0.03 0.00 0.00 0.12
-6.2: 0.58 0.24 0.02 0.00 0.00 0.11
-6.0: 0.59 0.24 0.02 0.00 0.00 0.13
-5.8: 0.57 0.22 0.02 0.00 0.00 0.15
-5.6: 0.56 0.22 0.01 0.00 0.00 0.15
-5.4: 0.63 0.23 0.01 0.00 0.00 0.20
-5.2: 0.65 0.25 0.01 0.00 0.00 0.18
-5.0: 0.64 0.27 0.01 0.00 0.00 0.14
-4.8: 0.52 0.26 0.01 0.00 0.00 0.08
-4.6: 0.54 0.29 0.01 0.00 0.00 0.05
-4.4: 0.52 0.30 0.01 0.00 0.00 0.03
-4.2: 0.55 0.32 0.01 0.00 0.00 0.03
-4.0: 0.58 0.35 0.01 0.00 0.00 0.02
-3.8: 0.58 0.37 0.01 0.00 0.00 0.02
-3.6: 0.58 0.37 0.00 0.00 0.00 0.01
-3.4: 0.69 0.45 0.00 0.00 0.01 0.01
-3.2: 0.72 0.47 0.00 0.01 0.01 0.01
-3.0: 0.79 0.54 0.00 0.00 0.01 0.01
-2.8: 0.90 0.62 0.00 0.00 0.01 0.01
-2.6: 0.88 0.61 0.00 0.00 0.01 0.01
-2.4: 0.89 0.63 0.00 0.00 0.00 0.01
-2.2: 0.80 0.57 0.00 0.00 0.00 0.01
-2.0: 0.67 0.49 0.00 0.00 0.00 0.01
-1.8: 0.62 0.45 0.00 0.00 0.00 0.01
-1.6: 0.57 0.42 0.00 0.00 0.00 0.01
-1.4: 0.47 0.35 0.00 0.00 0.00 0.01
-1.2: 0.22 0.16 0.00 0.00 0.00 0.01
-1.0: 0.19 0.14 0.00 0.00 0.00 0.00
-0.8: 0.06 0.04 0.00 0.00 0.00 0.00
-0.4: 0.01 0.00 0.00 0.00 0.00 0.00
-0.2: 0.08 0.04 0.00 0.00 0.00 0.00
0.0: 0.11 0.05 0.00 0.00 0.00 0.00
0.2: 0.01 0.00 0.00 0.00 0.00 0.00
2.0: 0.04 0.01 0.00 0.00 0.00 0.00
2.2: 0.06 0.01 0.00 0.00 0.00 0.00
2.4: 0.06 0.01 0.00 0.00 0.00 0.00
2.6: 0.04 0.01 0.00 0.00 0.00 0.00
4.0: 0.07 0.00 0.00 0.04 0.00 0.00
4.2: 0.23 0.02 0.00 0.12 0.01 0.00
4.4: 0.17 0.01 0.00 0.10 0.01 0.00
4.6: 0.16 0.01 0.00 0.08 0.01 0.00
4.8: 0.17 0.02 0.00 0.04 0.01 0.00
5.0: 0.09 0.01 0.00 0.01 0.02 0.00
5.2: 0.23 0.02 0.00 0.02 0.09 0.00
5.4: 0.22 0.02 0.00 0.02 0.07 0.00
5.6: 0.20 0.02 0.00 0.03 0.07 0.00
5.8: 0.18 0.02 0.00 0.04 0.06 0.00
6.0: 0.21 0.02 0.00 0.05 0.05 0.00
6.2: 0.18 0.02 0.00 0.03 0.05 0.00
6.4: 0.17 0.02 0.00 0.02 0.03 0.00
6.6: 0.18 0.02 0.01 0.04 0.03 0.00
6.8: 0.17 0.02 0.00 0.04 0.03 0.00
7.0: 0.19 0.02 0.01 0.02 0.04 0.00
7.2: 0.19 0.02 0.01 0.01 0.03 0.00
7.4: 0.21 0.03 0.01 0.01 0.02 0.00
7.6: 0.16 0.02 0.01 0.00 0.01 0.00
7.8: 0.17 0.02 0.01 0.00 0.01 0.00
8.0: 0.17 0.02 0.01 0.00 0.01 0.00
8.2: 0.20 0.03 0.01 0.00 0.01 0.00
8.4: 0.22 0.03 0.01 0.00 0.01 0.00
8.6: 0.24 0.03 0.02 0.00 0.01 0.00
8.8: 0.28 0.04 0.02 0.00 0.01 0.00
9.0: 0.33 0.04 0.03 0.00 0.01 0.00
9.2: 0.32 0.04 0.03 0.00 0.01 0.00
9.4: 0.31 0.04 0.03 0.00 0.01 0.00
9.6: 0.33 0.04 0.03 0.00 0.01 0.00
9.8: 0.35 0.04 0.04 0.00 0.01 0.00
10.0: 0.33 0.04 0.03 0.00 0.00 0.00
10.2: 0.34 0.05 0.04 0.00 0.00 0.00
10.4: 0.32 0.04 0.04 0.00 0.00 0.00
10.6: 0.38 0.06 0.05 0.00 0.00 0.00
10.8: 0.40 0.06 0.05 0.00 0.00 0.00
11.0: 0.36 0.05 0.05 0.00 0.00 0.00
11.2: 0.41 0.06 0.05 0.00 0.00 0.00
11.4: 0.41 0.06 0.05 0.00 0.00 0.00
11.6: 0.38 0.06 0.04 0.00 0.00 0.00
11.8: 0.41 0.07 0.04 0.00 0.00 0.00

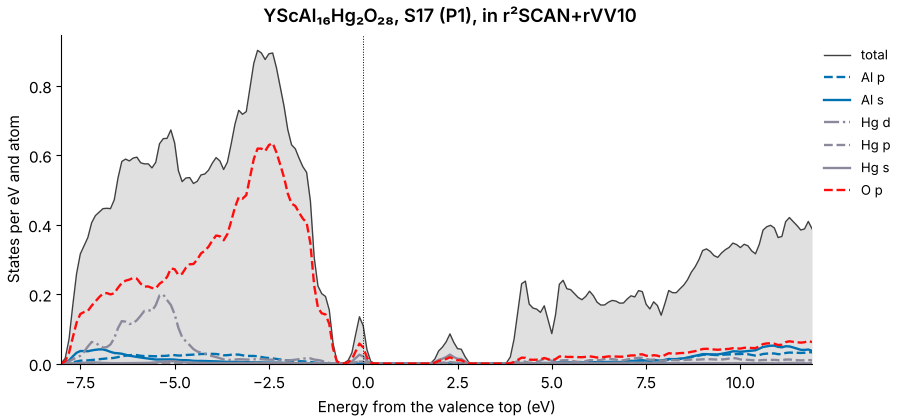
Density of states of S17, smeared by 0.1 eV. The gap on the k-mesh is 2.01 eV. The valence top has most weight on O p, and the conduction bottom on Hg s. No bands along a path were calculated for this cell of 48 atoms.

S18, an ordered state, has 48 atoms in the cell that was calculated.
Its relaxation, from the learned potential's structure, with the volume in Å³/atom, the pressure in GPa, the largest force in eV/Å and the energy in meV/atom above the last step's:
10.998 +0.90 0.336 +1.37
10.989 +0.48 0.215 +0.64
10.972 +0.18 0.109 +0.16
10.955 -0.12 0.159 +0.06
10.969 -0.15 0.053 +0.03
10.973 +0.05 0.062 +0.08
10.967 +0.06 0.045 +0.02
10.965 +0.02 0.024 0.00
Relaxed:
P1; a 5.882, b 9.922, c 9.988, α 76.9, β 73.0, γ 72.9
Y 0.776 0.648 0.929
Sc 0.954 0.893 0.328
Al 0.508 0.573 0.536
Al 0.003 0.569 0.551
Al 0.166 0.172 0.623
Al 0.323 0.398 0.081
Al 0.668 0.164 0.626
Al 0.868 0.270 0.115
Al 0.340 0.617 0.834
Al 0.445 0.885 0.353
Al 0.878 0.604 0.260
Al 0.385 0.602 0.261
Al 0.064 0.872 0.624
Al 0.576 0.869 0.620
Al 0.554 0.162 0.337
Al 0.072 0.162 0.339
Al 0.726 0.358 0.826
Al 0.216 0.361 0.824
Hg 0.409 0.048 0.029
Hg 0.200 0.925 0.914
O 0.848 0.234 0.695
O 0.550 0.314 0.188
O 0.350 0.235 0.695
O 0.736 0.214 0.441
O 0.534 0.740 0.783
O 0.307 0.785 0.272
O 0.071 0.755 0.800
O 0.766 0.788 0.266
O 0.130 0.502 0.944
O 0.550 0.501 0.945
O 0.599 0.973 0.441
O 0.414 0.064 0.240
O 0.461 0.485 0.711
O 0.823 0.537 0.449
O 0.414 0.759 0.539
O 0.692 0.573 0.169
O 0.239 0.983 0.671
O 0.905 0.096 0.222
O 0.458 0.277 0.929
O 0.234 0.221 0.440
O 0.736 0.976 0.678
O 0.075 0.312 0.186
O 0.114 0.975 0.443
O 0.959 0.278 0.932
O 0.963 0.475 0.725
O 0.318 0.534 0.449
O 0.191 0.561 0.182
O 0.915 0.756 0.552
Y has 5 O at 2.18–2.29 Å; Sc has 6 O at 2.02–2.32 Å; Al has 4 to 6 O at 1.74–2.14 Å; Hg has 2 or 3 O at 2.16–2.61 Å.
By those neighbours, no two Y share an anion; no two Sc share an anion; the Al polyhedra share corners and edges with one another and form a three-dimensional network; no two Hg share an anion. All the bonds between cations and anions together form a three-dimensional network.

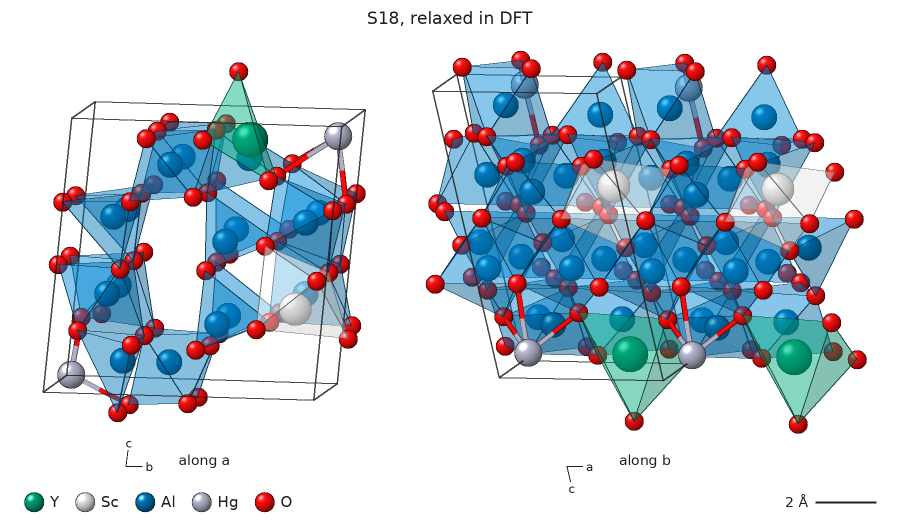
S18, relaxed in DFT, seen along a (left) and along b (right), with its conventional cell outlined. Polyhedra are drawn round Y, Sc and Al.

Volume 10.96 Å³/atom. Energy +9.4 meV/atom above DFT's lowest, where the learned potential had +7.9 above its own lowest of these.
On the final k-mesh, 5×3×3, the largest force is 0.026 eV/Å.
The gap is 2.23 eV, and the smallest direct one 2.27 eV.
The valence top lies at k = (0.200, 0.333, 0.333) in the calculated cell's axes, and is, by the weights at the k-mesh's own edge, 66% O p, 16% Hg s, 10% Hg p and 6% Hg d. Its inverse masses along x, y and z are 0.08, 0.06 and 0.54 per electron mass.
The conduction bottom lies at k = (-0.400, 0.333, 0.333) in the calculated cell's axes, and is, by the weights at the k-mesh's own edge, 36% O p, 34% Hg s, 16% Hg p, 7% Hg d and 3% O s. Its inverse masses along x, y and z are 1.49, 0.12 and 0.21 per electron mass.
The relaxation and the bands in r²SCAN+rVV10 took 5021 s on 16 CPU cores (AMD EPYC).
In our DFT code, on that code's own k-mesh, r²SCAN without rVV10 gives a gap of 2.38 eV and the hybrid with 28.8% exact exchange 4.26 eV. That share is 1/ε∞, with ε∞ = 3.47 from r²SCAN's linear response for F2-1, since this one's own ε∞ wasn't calculated. Adding the shift gives 4.11 eV.
The density of states per eV and atom, smeared by 0.1 eV, against the energy in eV from the valence top. An orbital's share counts only what lies in the atoms' spheres. Energies with no states are left out. Columns: total, O p, Al s, Sc d, Y d, Hg d.
-7.2: 0.01 0.01 0.00 0.00 0.00 0.00
-7.0: 0.13 0.06 0.02 0.00 0.00 0.01
-6.8: 0.34 0.11 0.03 0.00 0.00 0.09
-6.6: 0.37 0.15 0.04 0.00 0.00 0.06
-6.4: 0.50 0.22 0.05 0.00 0.00 0.06
-6.2: 0.56 0.23 0.05 0.00 0.00 0.10
-6.0: 0.53 0.20 0.04 0.00 0.00 0.13
-5.8: 0.56 0.22 0.03 0.00 0.00 0.12
-5.6: 0.56 0.22 0.02 0.00 0.00 0.14
-5.4: 0.59 0.21 0.02 0.00 0.00 0.18
-5.2: 0.64 0.23 0.02 0.00 0.00 0.19
-5.0: 0.65 0.26 0.02 0.00 0.00 0.17
-4.8: 0.60 0.25 0.01 0.00 0.00 0.13
-4.6: 0.57 0.26 0.01 0.00 0.00 0.11
-4.4: 0.58 0.29 0.01 0.00 0.00 0.08
-4.2: 0.64 0.34 0.01 0.00 0.00 0.06
-4.0: 0.64 0.36 0.01 0.00 0.00 0.04
-3.8: 0.58 0.34 0.01 0.00 0.00 0.03
-3.6: 0.59 0.36 0.01 0.00 0.00 0.02
-3.4: 0.58 0.36 0.01 0.00 0.01 0.01
-3.2: 0.61 0.38 0.01 0.00 0.01 0.01
-3.0: 0.62 0.40 0.01 0.00 0.01 0.01
-2.8: 0.68 0.45 0.00 0.00 0.01 0.01
-2.6: 0.71 0.48 0.00 0.00 0.00 0.01
-2.4: 0.72 0.49 0.00 0.00 0.00 0.01
-2.2: 0.74 0.51 0.00 0.00 0.00 0.01
-2.0: 0.75 0.52 0.00 0.00 0.00 0.01
-1.8: 0.81 0.57 0.00 0.00 0.00 0.01
-1.6: 0.78 0.56 0.00 0.00 0.00 0.01
-1.4: 0.72 0.52 0.00 0.00 0.00 0.01
-1.2: 0.66 0.48 0.00 0.00 0.00 0.01
-1.0: 0.58 0.42 0.00 0.00 0.00 0.01
-0.8: 0.45 0.33 0.00 0.00 0.00 0.01
-0.6: 0.41 0.30 0.00 0.00 0.00 0.01
-0.4: 0.12 0.08 0.00 0.00 0.00 0.01
-0.2: 0.06 0.03 0.00 0.00 0.00 0.00
0.0: 0.14 0.07 0.00 0.00 0.00 0.01
0.2: 0.01 0.00 0.00 0.00 0.00 0.00
2.2: 0.06 0.01 0.00 0.00 0.00 0.00
2.4: 0.02 0.00 0.00 0.00 0.00 0.00
2.6: 0.04 0.01 0.00 0.00 0.00 0.00
2.8: 0.04 0.01 0.00 0.00 0.00 0.00
3.0: 0.03 0.01 0.00 0.00 0.00 0.00
3.2: 0.01 0.00 0.00 0.00 0.00 0.00
4.2: 0.04 0.00 0.00 0.00 0.00 0.00
4.4: 0.13 0.02 0.00 0.00 0.01 0.00
4.6: 0.03 0.00 0.00 0.00 0.00 0.00
5.0: 0.04 0.00 0.00 0.00 0.00 0.00
5.2: 0.15 0.01 0.00 0.01 0.03 0.00
5.4: 0.22 0.02 0.00 0.08 0.02 0.00
5.6: 0.37 0.03 0.01 0.18 0.02 0.00
5.8: 0.27 0.02 0.01 0.09 0.04 0.00
6.0: 0.14 0.01 0.00 0.01 0.05 0.00
6.2: 0.16 0.02 0.00 0.01 0.04 0.00
6.4: 0.16 0.02 0.01 0.01 0.03 0.00
6.6: 0.17 0.02 0.00 0.02 0.03 0.00
6.8: 0.20 0.02 0.01 0.03 0.02 0.00
7.0: 0.17 0.02 0.01 0.02 0.02 0.00
7.2: 0.17 0.02 0.01 0.01 0.02 0.00
7.4: 0.22 0.03 0.01 0.01 0.02 0.00
7.6: 0.28 0.03 0.01 0.02 0.04 0.00
7.8: 0.25 0.03 0.01 0.02 0.02 0.00
8.0: 0.30 0.04 0.01 0.03 0.02 0.00
8.2: 0.31 0.04 0.01 0.04 0.02 0.00
8.4: 0.23 0.03 0.01 0.02 0.01 0.00
8.6: 0.29 0.04 0.01 0.05 0.02 0.00
8.8: 0.32 0.04 0.01 0.03 0.02 0.00
9.0: 0.34 0.05 0.01 0.01 0.02 0.00
9.2: 0.28 0.04 0.01 0.01 0.03 0.00
9.4: 0.27 0.04 0.02 0.00 0.03 0.00
9.6: 0.24 0.03 0.02 0.00 0.02 0.00
9.8: 0.24 0.03 0.02 0.00 0.02 0.00
10.0: 0.25 0.03 0.02 0.00 0.01 0.00
10.2: 0.28 0.04 0.02 0.00 0.01 0.00
10.4: 0.30 0.04 0.03 0.00 0.01 0.00
10.6: 0.33 0.05 0.04 0.00 0.01 0.00
10.8: 0.30 0.04 0.03 0.00 0.01 0.00
11.0: 0.29 0.04 0.04 0.00 0.01 0.00
11.2: 0.33 0.05 0.05 0.00 0.01 0.00
11.4: 0.35 0.05 0.05 0.00 0.01 0.00
11.6: 0.38 0.06 0.05 0.00 0.01 0.00
11.8: 0.40 0.06 0.05 0.00 0.01 0.00
12.0: 0.40 0.06 0.04 0.00 0.00 0.00
12.2: 0.40 0.06 0.04 0.00 0.00 0.00

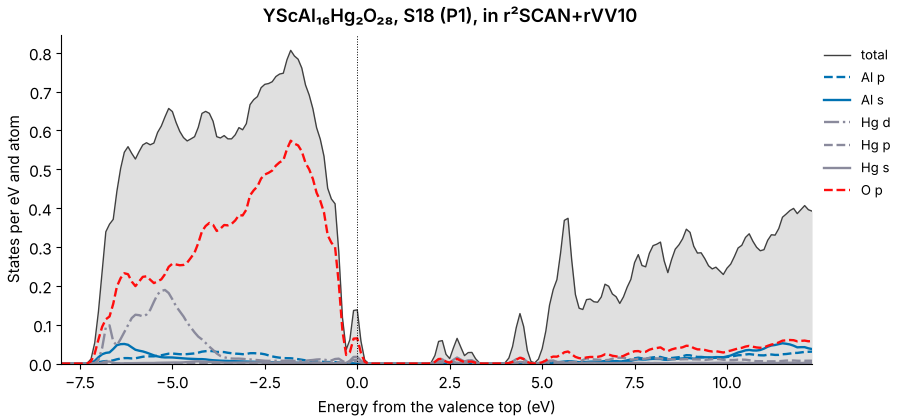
Density of states of S18, smeared by 0.1 eV. The gap on the k-mesh is 2.23 eV. The valence top has most weight on O p, and the conduction bottom on O p. No bands along a path were calculated for this cell of 48 atoms.

S29, an ordered state, has 48 atoms in the cell that was calculated.
Its relaxation, from the learned potential's structure, with the volume in Å³/atom, the pressure in GPa, the largest force in eV/Å and the energy in meV/atom above the last step's:
11.061 +0.84 0.265 +0.39
11.087 0.00 0.034 0.00
Relaxed:
P1; a 5.607, b 9.584, c 10.113, α 99.3, β 96.7, γ 91.2
Y 0.455 0.710 0.802
Sc 0.921 0.621 0.581
Al 0.322 0.445 0.535
Al 0.811 0.914 0.602
Al 0.181 0.561 0.111
Al 0.300 0.917 0.589
Al 0.698 0.559 0.113
Al 0.857 0.443 0.819
Al 0.255 0.102 0.375
Al 0.369 0.341 0.885
Al 0.751 0.107 0.382
Al 0.975 0.366 0.288
Al 0.449 0.292 0.174
Al 0.059 0.186 0.642
Al 0.570 0.181 0.634
Al 0.990 0.830 0.327
Al 0.495 0.679 0.399
Al 0.460 0.859 0.183
Hg 0.068 0.942 0.971
Hg 0.691 0.079 0.940
O 0.074 0.829 0.673
O 0.959 0.670 0.197
O 0.562 0.839 0.665
O 0.464 0.669 0.212
O 0.599 0.329 0.782
O 0.486 0.179 0.291
O 0.091 0.329 0.788
O 0.990 0.187 0.303
O 0.414 0.515 0.991
O 0.911 0.506 0.992
O 0.030 0.010 0.481
O 0.516 0.026 0.484
O 0.776 0.593 0.752
O 0.057 0.481 0.435
O 0.301 0.260 0.537
O 0.412 0.220 0.000
O 0.826 0.083 0.705
O 0.735 0.933 0.261
O 0.397 0.833 0.005
O 0.247 0.773 0.439
O 0.324 0.091 0.703
O 0.213 0.934 0.252
O 0.780 0.769 0.448
O 0.557 0.532 0.476
O 0.235 0.550 0.679
O 0.206 0.405 0.190
O 0.705 0.408 0.198
O 0.800 0.246 0.539
Y has 4 O at 2.09–2.26 Å; Sc has 6 O at 2.04–2.27 Å; Al has 4 to 6 O at 1.71–2.14 Å; Hg has 1 or 2 O at 2.16–2.58 Å.
By those neighbours, no two Y share an anion; no two Sc share an anion; the Al polyhedra share corners and edges with one another and form a three-dimensional network; no two Hg share an anion. All the bonds between cations and anions together form a three-dimensional network.

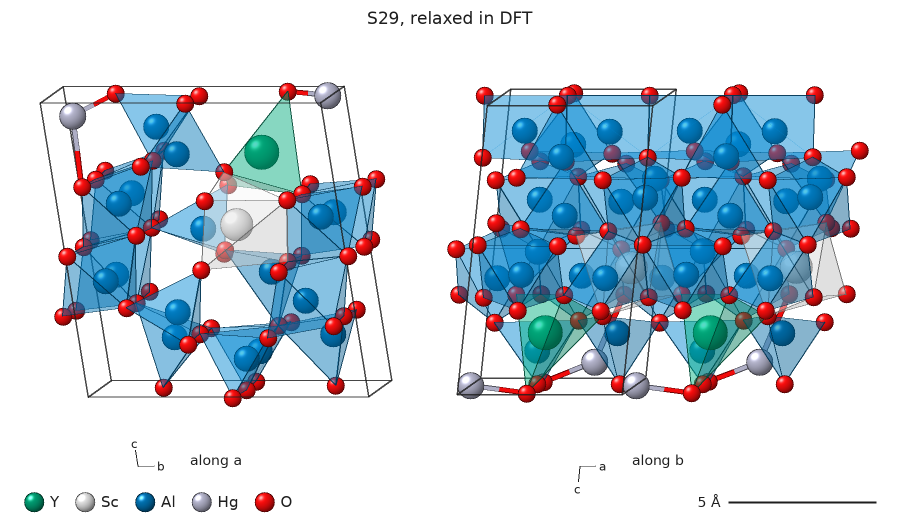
S29, relaxed in DFT, seen along a (left) and along b (right), with its conventional cell outlined. Polyhedra are drawn round Y, Sc and Al.

Volume 11.09 Å³/atom. Energy +11.6 meV/atom above DFT's lowest, where the learned potential had +9.2 above its own lowest of these.
On the final k-mesh, 4×3×3, the largest force is 0.033 eV/Å.
The gap is 2.87 eV, and the smallest direct one 2.89 eV.
The valence top lies at k = (0.500, -0.333, 0.333) in the calculated cell's axes, and is, by the weights at the k-mesh's own edge, 84% O p, 8% Hg s and 3% Hg p. Its inverse masses along x, y and z are 0.18, 0.08 and 0.15 per electron mass.
The conduction bottom lies at k = (0.500, 0.000, 0.000) in the calculated cell's axes, and is, by the weights at the k-mesh's own edge, 39% Hg s, 31% O p, 13% Hg d, 8% O s and 4% Hg p. Its inverse masses along x, y and z are 1.32, 0.56 and 0.05 per electron mass.
The relaxation and the bands in r²SCAN+rVV10 took 2232 s on 16 CPU cores (AMD EPYC).
In our DFT code, on that code's own k-mesh, r²SCAN without rVV10 gives a gap of 3.01 eV and the hybrid with 28.8% exact exchange 5.20 eV. That share is 1/ε∞, with ε∞ = 3.47 from r²SCAN's linear response for F2-1, since this one's own ε∞ wasn't calculated. Adding the shift gives 5.06 eV.
The density of states per eV and atom, smeared by 0.1 eV, against the energy in eV from the valence top. An orbital's share counts only what lies in the atoms' spheres. Energies with no states are left out. Columns: total, O p, Sc d, Y d, Hg d.
-7.6: 0.10 0.02 0.00 0.00 0.06
-7.4: 0.14 0.03 0.00 0.00 0.06
-7.2: 0.19 0.09 0.00 0.00 0.01
-7.0: 0.28 0.14 0.00 0.00 0.01
-6.8: 0.37 0.17 0.00 0.00 0.02
-6.6: 0.39 0.16 0.00 0.00 0.08
-6.4: 0.45 0.14 0.00 0.00 0.16
-6.2: 0.33 0.14 0.00 0.00 0.06
-6.0: 0.43 0.20 0.00 0.00 0.04
-5.8: 0.63 0.27 0.00 0.00 0.11
-5.6: 0.74 0.25 0.00 0.00 0.25
-5.4: 0.74 0.22 0.00 0.00 0.30
-5.2: 0.65 0.20 0.00 0.00 0.27
-5.0: 0.49 0.22 0.00 0.00 0.09
-4.8: 0.37 0.18 0.00 0.00 0.04
-4.6: 0.53 0.28 0.00 0.00 0.04
-4.4: 0.57 0.32 0.00 0.00 0.03
-4.2: 0.58 0.32 0.00 0.00 0.03
-4.0: 0.63 0.36 0.00 0.00 0.03
-3.8: 0.64 0.38 0.00 0.00 0.03
-3.6: 0.66 0.40 0.00 0.01 0.02
-3.4: 0.67 0.42 0.00 0.00 0.02
-3.2: 0.66 0.43 0.00 0.01 0.01
-3.0: 0.68 0.44 0.00 0.01 0.01
-2.8: 0.70 0.47 0.00 0.01 0.01
-2.6: 0.76 0.51 0.00 0.01 0.01
-2.4: 0.78 0.53 0.00 0.01 0.01
-2.2: 0.77 0.53 0.00 0.01 0.01
-2.0: 0.78 0.54 0.00 0.01 0.01
-1.8: 0.70 0.49 0.00 0.00 0.01
-1.6: 0.62 0.44 0.00 0.00 0.00
-1.4: 0.65 0.46 0.00 0.00 0.00
-1.2: 0.60 0.43 0.00 0.00 0.00
-1.0: 0.49 0.36 0.00 0.00 0.00
-0.8: 0.42 0.31 0.00 0.00 0.00
-0.6: 0.27 0.20 0.00 0.00 0.00
-0.4: 0.14 0.10 0.00 0.00 0.00
-0.2: 0.08 0.05 0.00 0.00 0.00
0.0: 0.13 0.09 0.00 0.00 0.00
0.2: 0.01 0.01 0.00 0.00 0.00
2.8: 0.02 0.00 0.00 0.00 0.00
3.0: 0.09 0.02 0.00 0.00 0.01
3.2: 0.09 0.02 0.00 0.00 0.01
3.4: 0.01 0.00 0.00 0.00 0.00
4.0: 0.04 0.00 0.00 0.00 0.00
4.2: 0.07 0.01 0.00 0.00 0.00
4.4: 0.07 0.01 0.00 0.00 0.00
4.6: 0.03 0.00 0.00 0.00 0.00
4.8: 0.01 0.00 0.00 0.00 0.00
5.0: 0.07 0.01 0.01 0.01 0.00
5.2: 0.24 0.02 0.10 0.02 0.00
5.4: 0.32 0.02 0.12 0.03 0.00
5.6: 0.29 0.02 0.09 0.04 0.00
5.8: 0.24 0.02 0.06 0.04 0.00
6.0: 0.18 0.02 0.03 0.03 0.00
6.2: 0.11 0.01 0.01 0.02 0.00
6.4: 0.11 0.01 0.02 0.01 0.00
6.6: 0.21 0.02 0.06 0.02 0.00
6.8: 0.29 0.03 0.08 0.03 0.00
7.0: 0.25 0.03 0.05 0.04 0.00
7.2: 0.26 0.03 0.02 0.05 0.00
7.4: 0.26 0.03 0.02 0.06 0.00
7.6: 0.21 0.02 0.01 0.05 0.00
7.8: 0.20 0.02 0.01 0.03 0.00
8.0: 0.24 0.03 0.01 0.03 0.00
8.2: 0.26 0.03 0.01 0.02 0.00
8.4: 0.29 0.04 0.01 0.02 0.00
8.6: 0.25 0.03 0.00 0.01 0.00
8.8: 0.30 0.04 0.01 0.02 0.00
9.0: 0.30 0.04 0.00 0.01 0.00
9.2: 0.34 0.05 0.00 0.01 0.00
9.4: 0.33 0.05 0.00 0.01 0.00
9.6: 0.30 0.04 0.00 0.01 0.00
9.8: 0.31 0.04 0.00 0.01 0.00
10.0: 0.32 0.04 0.00 0.01 0.00
10.2: 0.35 0.05 0.00 0.01 0.00
10.4: 0.36 0.05 0.00 0.01 0.00
10.6: 0.32 0.04 0.00 0.01 0.00
10.8: 0.39 0.05 0.00 0.01 0.00
11.0: 0.38 0.05 0.00 0.01 0.00
11.2: 0.34 0.05 0.00 0.01 0.00
11.4: 0.35 0.05 0.00 0.00 0.00
11.6: 0.37 0.05 0.00 0.00 0.00
11.8: 0.34 0.05 0.00 0.00 0.00
12.0: 0.30 0.05 0.00 0.00 0.00

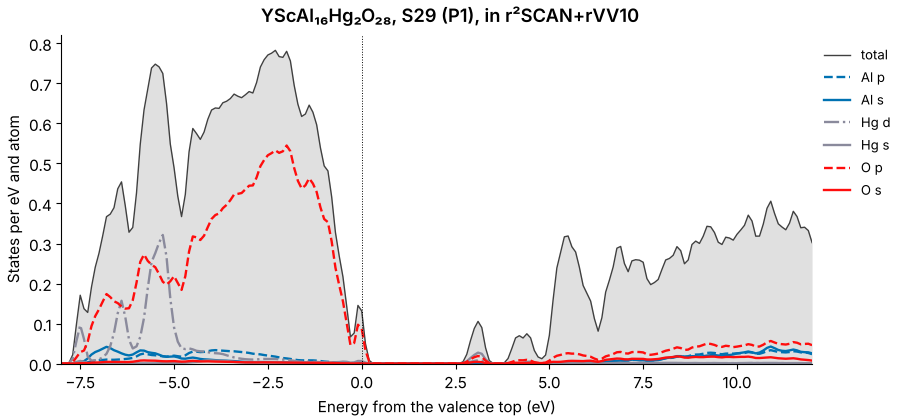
Density of states of S29, smeared by 0.1 eV. The gap on the k-mesh is 2.87 eV. The valence top has most weight on O p, and the conduction bottom on Hg s. No bands along a path were calculated for this cell of 48 atoms.

S33, an ordered state, has 48 atoms in the cell that was calculated.
Relaxed:
P1; a 5.591, b 9.551, c 10.233, α 99.6, β 97.4, γ 90.3
Y 0.464 0.709 0.803
Sc 0.922 0.614 0.585
Al 0.328 0.440 0.537
Al 0.806 0.908 0.594
Al 0.176 0.551 0.110
Al 0.302 0.907 0.583
Al 0.691 0.554 0.111
Al 0.859 0.435 0.821
Al 0.253 0.095 0.374
Al 0.381 0.334 0.888
Al 0.749 0.105 0.384
Al 0.974 0.363 0.289
Al 0.449 0.283 0.170
Al 0.060 0.185 0.637
Al 0.573 0.175 0.638
Al 0.991 0.820 0.327
Al 0.498 0.668 0.395
Al 0.452 0.849 0.178
Hg 0.130 0.030 0.888
Hg 0.854 0.970 0.053
O 0.076 0.824 0.666
O 0.955 0.664 0.195
O 0.568 0.830 0.659
O 0.458 0.661 0.213
O 0.599 0.324 0.780
O 0.480 0.174 0.292
O 0.099 0.322 0.788
O 0.983 0.182 0.304
O 0.408 0.508 0.992
O 0.904 0.496 0.993
O 0.030 0.004 0.475
O 0.520 0.018 0.486
O 0.784 0.586 0.753
O 0.059 0.475 0.437
O 0.300 0.252 0.538
O 0.418 0.214 0.000
O 0.837 0.077 0.700
O 0.731 0.929 0.258
O 0.465 0.820 0.008
O 0.250 0.765 0.436
O 0.319 0.080 0.701
O 0.209 0.926 0.252
O 0.781 0.762 0.443
O 0.562 0.524 0.477
O 0.242 0.546 0.679
O 0.205 0.398 0.194
O 0.701 0.404 0.200
O 0.794 0.242 0.539
Y has 4 O at 2.12–2.21 Å; Sc has 6 O at 2.03–2.27 Å; Al has 4 to 6 O at 1.71–2.17 Å (uncounted ones from 2.15); Hg has 3 or 4 O at 2.38–2.74 Å.
By those neighbours, no two Y share an anion; no two Sc share an anion; the Al polyhedra share corners and edges with one another and form a three-dimensional network; no two Hg share an anion. All the bonds between cations and anions together form a three-dimensional network.
Volume 11.13 Å³/atom. Energy +11.7 meV/atom above DFT's lowest, where the learned potential had +9.9 above its own lowest of these.
On the final k-mesh, 4×3×3, the largest force is 0.010 eV/Å.
The gap is 2.80 eV, and the smallest direct one 2.81 eV.
The valence top lies at k = (0.500, 0.000, 0.333) in the calculated cell's axes, and is, by the weights at the k-mesh's own edge, 63% O p, 20% Hg s, 9% Hg d and 6% Hg p. Its inverse masses along x, y and z are 0.50, 0.08 and 0.19 per electron mass.
The conduction bottom lies at k = (0.500, 0.000, 0.000) in the calculated cell's axes, and is, by the weights at the k-mesh's own edge, 45% Hg s, 32% O p, 6% O s, 6% Hg p and 6% Hg d. Its inverse masses along x, y and z are 1.10, 0.40 and 0.05 per electron mass.
The relaxation and the bands in r²SCAN+rVV10 took 3486 s on 16 CPU cores (AMD EPYC).
In our DFT code, on that code's own k-mesh, r²SCAN without rVV10 gives a gap of 2.97 eV and the hybrid with 28.8% exact exchange 5.01 eV. That share is 1/ε∞, with ε∞ = 3.47 from r²SCAN's linear response for F2-1, since this one's own ε∞ wasn't calculated. Adding the shift gives 4.84 eV.

S5, an ordered state, has 48 atoms in the cell that was calculated.
Its relaxation, from the learned potential's structure, with the volume in Å³/atom, the pressure in GPa, the largest force in eV/Å and the energy in meV/atom above the last step's:
11.206 +0.88 0.334 +0.55
11.207 -0.01 0.062 +0.01
11.214 -0.04 0.039 0.00
Relaxed:
P1; a 5.837, b 9.769, c 10.016, α 80.5, β 73.1, γ 89.8
Y 0.065 0.072 0.349
Sc 0.437 0.913 0.604
Al 0.024 0.450 0.431
Al 0.527 0.467 0.425
Al 0.827 0.379 0.829
Al 0.321 0.370 0.840
Al 0.862 0.885 0.760
Al 0.549 0.176 0.387
Al 0.179 0.638 0.112
Al 0.687 0.649 0.104
Al 0.805 0.738 0.372
Al 0.298 0.737 0.374
Al 0.925 0.374 0.131
Al 0.420 0.384 0.136
Al 0.073 0.654 0.843
Al 0.561 0.654 0.843
Al 0.162 0.178 0.646
Al 0.674 0.179 0.644
Hg 0.347 0.948 0.964
Hg 0.580 0.110 0.056
O 0.107 0.306 0.770
O 0.130 0.804 0.698
O 0.606 0.305 0.771
O 0.845 0.559 0.789
O 0.380 0.222 0.260
O 0.390 0.718 0.196
O 0.837 0.211 0.253
O 0.890 0.721 0.193
O 0.712 0.069 0.499
O 0.272 0.070 0.498
O 0.970 0.552 0.029
O 0.265 0.749 0.933
O 0.486 0.296 0.516
O 0.767 0.556 0.455
O 0.117 0.456 0.243
O 0.040 0.832 0.394
O 0.730 0.328 0.019
O 0.774 0.767 0.927
O 0.378 0.081 0.727
O 0.345 0.553 0.788
O 0.230 0.325 0.028
O 0.648 0.807 0.702
O 0.478 0.556 0.028
O 0.876 0.068 0.731
O 0.973 0.284 0.536
O 0.254 0.555 0.458
O 0.527 0.811 0.421
O 0.618 0.462 0.240
Y has 5 O at 2.16–2.31 Å; Sc has 6 O at 1.98–2.18 Å; Al has 4 to 6 O at 1.73–2.17 Å; Hg has 2 O at 2.10–2.47 Å.
By those neighbours, no two Y share an anion; no two Sc share an anion; the Al polyhedra share corners and edges with one another and form a three-dimensional network; no two Hg share an anion. All the bonds between cations and anions together form a three-dimensional network.

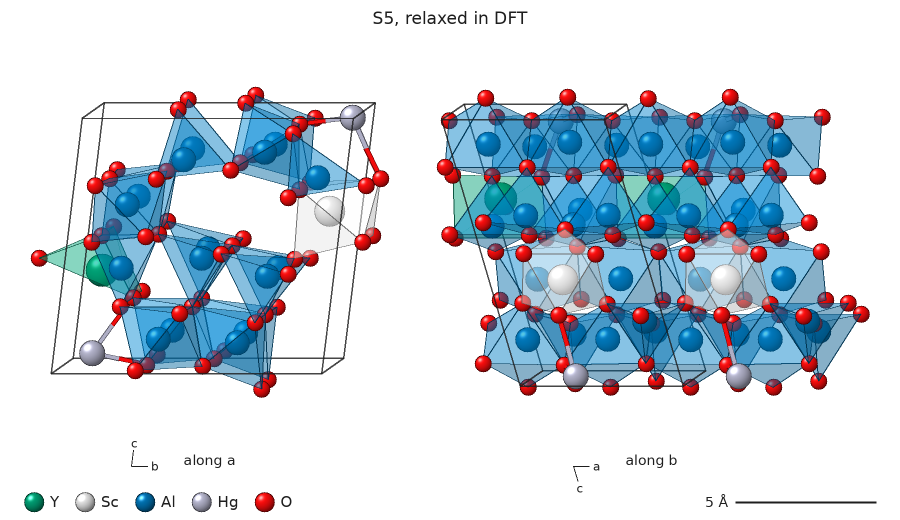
S5, relaxed in DFT, seen along a (left) and along b (right), with its conventional cell outlined. Polyhedra are drawn round Y, Sc and Al.

Volume 11.21 Å³/atom. Energy +8.1 meV/atom above DFT's lowest, where the learned potential had +4.0 above its own lowest of these.
On the final k-mesh, 4×3×3, the largest force is 0.043 eV/Å.
The gap is 2.69 eV, and direct to within 0.005 eV.
The valence top lies at k = (0.500, 0.333, 0.333) in the calculated cell's axes, and is, by the weights at the k-mesh's own edge, 68% O p, 15% Hg s, 8% Hg p and 6% Hg d. Its inverse masses along x, y and z are 0.07, 0.08 and 0.22 per electron mass.
The conduction bottom lies at k = (0.500, 0.000, 0.333) in the calculated cell's axes, and is, by the weights at the k-mesh's own edge, 36% O p, 31% Hg s, 17% Hg p, 9% Hg d and 3% O s. Its inverse masses along x, y and z are 1.44, 0.02 and 0.05 per electron mass.
The relaxation and the bands in r²SCAN+rVV10 took 1903 s on 16 CPU cores (AMD EPYC).
In our DFT code, on that code's own k-mesh, r²SCAN without rVV10 gives a gap of 2.89 eV and the hybrid with 28.8% exact exchange 4.87 eV. That share is 1/ε∞, with ε∞ = 3.47 from r²SCAN's linear response for F2-1, since this one's own ε∞ wasn't calculated. Adding the shift gives 4.67 eV.
The density of states per eV and atom, smeared by 0.1 eV, against the energy in eV from the valence top. An orbital's share counts only what lies in the atoms' spheres. Energies with no states are left out. Columns: total, O p, Al s, Sc d, Y d, Hg d.
-7.2: 0.07 0.01 0.00 0.00 0.00 0.04
-7.0: 0.14 0.02 0.00 0.00 0.00 0.08
-6.8: 0.15 0.07 0.02 0.00 0.00 0.01
-6.6: 0.30 0.13 0.03 0.00 0.00 0.04
-6.4: 0.42 0.17 0.04 0.00 0.00 0.08
-6.2: 0.52 0.22 0.05 0.00 0.00 0.09
-6.0: 0.54 0.22 0.05 0.00 0.00 0.10
-5.8: 0.46 0.19 0.04 0.00 0.00 0.08
-5.6: 0.45 0.18 0.03 0.00 0.00 0.10
-5.4: 0.61 0.21 0.02 0.00 0.00 0.19
-5.2: 0.68 0.22 0.02 0.00 0.00 0.23
-5.0: 0.63 0.24 0.02 0.00 0.00 0.17
-4.8: 0.64 0.27 0.02 0.00 0.00 0.14
-4.6: 0.60 0.27 0.02 0.00 0.00 0.11
-4.4: 0.60 0.29 0.01 0.00 0.00 0.08
-4.2: 0.56 0.28 0.01 0.00 0.00 0.06
-4.0: 0.51 0.27 0.01 0.00 0.00 0.04
-3.8: 0.57 0.33 0.01 0.00 0.00 0.03
-3.6: 0.65 0.38 0.01 0.00 0.00 0.03
-3.4: 0.61 0.37 0.01 0.00 0.01 0.02
-3.2: 0.58 0.37 0.01 0.00 0.01 0.01
-3.0: 0.65 0.41 0.01 0.00 0.01 0.01
-2.8: 0.69 0.45 0.00 0.00 0.01 0.01
-2.6: 0.73 0.48 0.00 0.00 0.00 0.01
-2.4: 0.69 0.46 0.00 0.00 0.00 0.01
-2.2: 0.76 0.52 0.00 0.00 0.00 0.01
-2.0: 0.80 0.56 0.00 0.00 0.00 0.01
-1.8: 0.73 0.51 0.00 0.00 0.00 0.01
-1.6: 0.73 0.52 0.00 0.00 0.00 0.01
-1.4: 0.63 0.45 0.00 0.00 0.00 0.01
-1.2: 0.69 0.50 0.00 0.00 0.00 0.01
-1.0: 0.73 0.53 0.00 0.00 0.01 0.01
-0.8: 0.67 0.49 0.00 0.00 0.00 0.01
-0.6: 0.59 0.43 0.00 0.00 0.00 0.01
-0.4: 0.20 0.14 0.00 0.00 0.00 0.01
-0.2: 0.05 0.03 0.00 0.00 0.00 0.00
0.0: 0.15 0.08 0.00 0.00 0.00 0.01
0.2: 0.01 0.01 0.00 0.00 0.00 0.00
2.6: 0.03 0.01 0.00 0.00 0.00 0.00
2.8: 0.03 0.01 0.00 0.00 0.00 0.00
3.0: 0.07 0.01 0.00 0.00 0.00 0.00
3.2: 0.03 0.00 0.00 0.00 0.00 0.00
3.4: 0.03 0.01 0.00 0.00 0.00 0.00
3.6: 0.02 0.00 0.00 0.00 0.00 0.00
4.2: 0.01 0.00 0.00 0.00 0.00 0.00
4.4: 0.09 0.01 0.00 0.00 0.01 0.00
4.6: 0.10 0.01 0.00 0.00 0.01 0.00
4.8: 0.01 0.00 0.00 0.00 0.00 0.00
5.0: 0.01 0.00 0.00 0.00 0.00 0.00
5.2: 0.08 0.01 0.00 0.00 0.01 0.00
5.4: 0.14 0.02 0.00 0.01 0.02 0.00
5.6: 0.06 0.01 0.00 0.01 0.01 0.00
5.8: 0.31 0.02 0.00 0.16 0.02 0.00
6.0: 0.33 0.03 0.01 0.14 0.03 0.00
6.2: 0.23 0.02 0.00 0.07 0.04 0.00
6.4: 0.21 0.02 0.00 0.02 0.05 0.00
6.6: 0.13 0.01 0.00 0.01 0.03 0.00
6.8: 0.18 0.02 0.01 0.01 0.04 0.00
7.0: 0.21 0.03 0.01 0.01 0.03 0.00
7.2: 0.25 0.03 0.01 0.01 0.03 0.00
7.4: 0.21 0.03 0.01 0.01 0.02 0.00
7.6: 0.28 0.04 0.01 0.02 0.02 0.00
7.8: 0.25 0.03 0.01 0.02 0.02 0.00
8.0: 0.29 0.03 0.01 0.04 0.03 0.00
8.2: 0.27 0.03 0.01 0.04 0.02 0.00
8.4: 0.35 0.05 0.01 0.04 0.02 0.00
8.6: 0.37 0.05 0.01 0.06 0.02 0.00
8.8: 0.28 0.04 0.01 0.03 0.02 0.00
9.0: 0.26 0.03 0.01 0.01 0.02 0.00
9.2: 0.26 0.03 0.01 0.01 0.03 0.00
9.4: 0.24 0.03 0.01 0.00 0.02 0.00
9.6: 0.27 0.03 0.02 0.00 0.03 0.00
9.8: 0.29 0.04 0.02 0.00 0.03 0.00
10.0: 0.21 0.03 0.01 0.00 0.01 0.00
10.2: 0.25 0.03 0.02 0.00 0.01 0.00
10.4: 0.25 0.03 0.02 0.00 0.01 0.00
10.6: 0.27 0.04 0.03 0.00 0.01 0.00
10.8: 0.33 0.04 0.04 0.00 0.01 0.00
11.0: 0.27 0.04 0.03 0.00 0.01 0.00
11.2: 0.33 0.05 0.04 0.00 0.01 0.00
11.4: 0.40 0.06 0.05 0.00 0.01 0.00
11.6: 0.41 0.06 0.06 0.00 0.01 0.00
11.8: 0.41 0.06 0.05 0.00 0.01 0.00
12.0: 0.39 0.06 0.04 0.00 0.01 0.00
12.2: 0.38 0.05 0.04 0.00 0.00 0.00

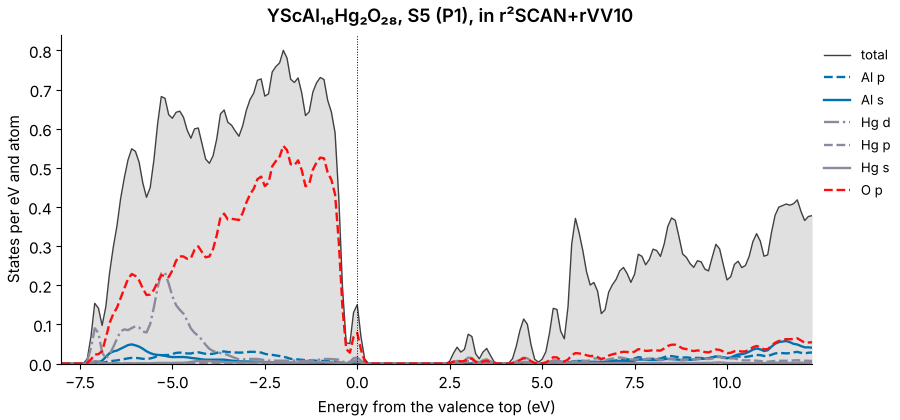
Density of states of S5, smeared by 0.1 eV. The gap on the k-mesh is 2.69 eV. The valence top has most weight on O p, and the conduction bottom on O p. No bands along a path were calculated for this cell of 48 atoms.

S666, an ordered state, has 48 atoms in the cell that was calculated.
Relaxed:
P1; a 7.891, b 8.323, c 10.423, α 107.8, β 109.4, γ 98.6
Y 0.473 0.450 0.789
Sc 0.954 0.939 0.316
Al 0.077 0.728 0.487
Al 0.561 0.329 0.486
Al 0.957 0.275 0.527
Al 0.471 0.706 0.523
Al 0.362 0.130 0.182
Al 0.658 0.886 0.851
Al 0.623 0.961 0.380
Al 0.422 0.041 0.614
Al 0.566 0.233 0.975
Al 0.053 0.831 0.999
Al 0.467 0.765 0.048
Al 0.972 0.205 0.015
Al 0.859 0.633 0.692
Al 0.145 0.374 0.330
Al 0.121 0.445 0.859
Al 0.903 0.570 0.142
Hg 0.083 0.037 0.739
Hg 0.533 0.555 0.276
O 0.008 0.224 0.368
O 0.005 0.752 0.632
O 0.489 0.890 0.465
O 0.494 0.878 0.689
O 0.227 0.591 0.467
O 0.176 0.942 0.501
O 0.399 0.166 0.792
O 0.864 0.053 0.498
O 0.513 0.248 0.612
O 0.596 0.574 0.610
O 0.548 0.131 0.341
O 0.103 0.079 0.091
O 0.815 0.413 0.553
O 0.662 0.859 0.218
O 0.553 0.745 0.910
O 0.346 0.311 0.340
O 0.013 0.254 0.875
O 0.030 0.409 0.165
O 0.733 0.108 0.972
O 0.694 0.439 0.993
O 0.899 0.667 0.315
O 0.352 0.541 0.982
O 0.988 0.774 0.131
O 0.307 0.889 0.064
O 0.995 0.601 0.858
O 0.866 0.843 0.839
O 0.469 0.239 0.099
O 0.157 0.375 0.692
Y has 6 O at 2.24–2.47 Å; Sc has 6 O at 2.09–2.24 Å; Al has 4 or 5 O at 1.70–1.98 Å; Hg has 4 or 6 O at 2.18–3.03 Å (uncounted ones from 2.74).
By those neighbours, no two Y share an anion; no two Sc share an anion; the Al polyhedra share corners and edges with one another and form a three-dimensional network; no two Hg share an anion. All the bonds between cations and anions together form a three-dimensional network.
Volume 12.29 Å³/atom. Energy +46.7 meV/atom above DFT's lowest, where the learned potential had +38.2 above its own lowest of these.
On the final k-mesh, 3×3×3, the largest force is 0.018 eV/Å.
The gap is 2.09 eV, and the smallest direct one 2.20 eV.
The valence top lies at k = (0.333, 0.333, 0.333) in the calculated cell's axes, and is, by the weights at the k-mesh's own edge, 53% O p and 36% Hg s. Its inverse masses along x, y and z are 0.07, 0.18 and 0.04 per electron mass.
The conduction bottom lies at k = (0.000, 0.000, 0.000) in the calculated cell's axes, and is, by the weights at the k-mesh's own edge, 41% Hg s, 36% O p, 12% O s and 4% Hg d. Its inverse masses along x, y and z are 0.51, 0.72 and 0.16 per electron mass.
The relaxation and the bands in r²SCAN+rVV10 took 2263 s on 16 CPU cores (AMD EPYC).
In our DFT code, on that code's own k-mesh, r²SCAN without rVV10 gives a gap of 2.10 eV and the hybrid with 28.8% exact exchange 4.02 eV. That share is 1/ε∞, with ε∞ = 3.47 from r²SCAN's linear response for F2-1, since this one's own ε∞ wasn't calculated. Adding the shift gives 4.01 eV.
